# The electronic structure of Ca2GaBr3O10, state by state

The nominal charges in Ca2GaBr3O10 are Ca +2, Ga +1, Br +5 and O -2. A search with a learned interatomic potential found its low states, of which a few were chosen to stand for the rest. The states were relaxed in DFT (VASP 6.6.1, r²SCAN+rVV10, PAW, a cutoff of 600 eV, no spin-orbit coupling and no U), keeping their symmetry. They were picked by the potential's energies, as the lowest states of the close polymorphs and of some unlike ones, so some low states are left out. The relaxations used a coarser k-mesh than the final energies and bands. Spins started parallel, so other magnetic orders weren't tried here. A structure is given by its space group, its conventional cell in Å and degrees, and one atom of each site, with its Wyckoff position and fractional coordinates. Wave vectors and meshes refer to the primitive cell that was calculated, which isn't always the one printed. An atom's neighbours are those within 1.2 times the distance of its nearest, with each distance scaled by the two atoms' covalent radii, and any within the sum of those radii.

S1, an ordered state, has 32 atoms in the cell that was calculated.
Its relaxation, from the learned potential's structure, with the volume in Å³/atom, the pressure in GPa, the largest force in eV/Å and the energy in meV/atom above the last step's:
20.478 +0.09 0.256 +1.84
20.095 +0.34 0.270 +1.32
19.858 +0.25 0.165 +0.56
19.692 +0.03 0.051 +0.20
19.684 -0.03 0.048 +0.15
19.736 -0.13 0.100 +0.11
19.716 -0.10 0.126 +0.07
19.672 -0.06 0.120 +0.04
19.669 -0.01 0.046 +0.02
19.673 -0.03 0.040 0.00
Relaxed:
P1; a 5.516, b 8.397, c 14.613, α 81.9, β 81.2, γ 71.0
Ca 0.758 0.496 0.553
Ca 0.427 0.156 0.553
Ca 0.037 0.825 0.565
Ca 0.911 0.863 0.345
Ga 0.875 0.226 0.410
Ga 0.250 0.478 0.410
Br 0.883 0.146 0.657
Br 0.524 0.808 0.650
Br 0.926 0.203 0.248
Br 0.222 0.470 0.657
Br 0.406 0.857 0.399
Br 0.257 0.561 0.248
O 0.047 0.678 0.870
O 0.654 0.474 0.822
O 0.995 0.100 0.016
O 0.863 0.585 0.086
O 0.407 0.276 0.078
O 0.452 0.781 0.955
O 0.715 0.899 0.177
O 0.338 0.087 0.812
O 0.827 0.473 0.051
O 0.876 0.037 0.977
O 0.941 0.794 0.816
O 0.835 0.374 0.857
O 0.430 0.155 0.859
O 0.509 0.914 0.152
O 0.391 0.369 0.006
O 0.322 0.737 0.022
O 0.568 0.388 0.455
O 0.998 0.653 0.463
O 0.112 0.300 0.454
O 0.807 0.032 0.463
Ca has 2 or 3 O at 2.27–2.52 Å; Ga has 3 O at 1.83–1.89 Å; O–O contacts of 1.21 Å.
By those neighbours, the Ca polyhedra share corners and edges with one another and form sheets; the Ga polyhedra share corners with one another and form chains; no two Br share an anion. All the bonds between cations and anions together form isolated groups and sheets.

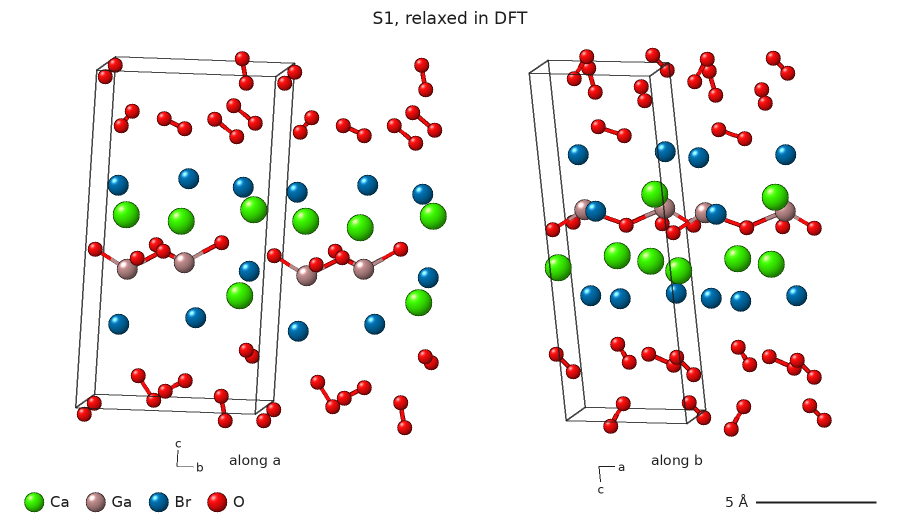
S1, relaxed in DFT, seen along a (left) and along b (right), with its conventional cell outlined. The bonds of Ca are left out.

Volume 19.67 Å³/atom. Energy 0.0 meV/atom above DFT's lowest, where the learned potential had 0.0 above its own lowest of these.
On the final k-mesh, 5×3×2, the largest force is 0.039 eV/Å.
The gap is 2.01 eV, and the smallest direct one 2.05 eV.
The valence top lies at Y in the up spin, and is 77% O p and 21% Br p. Its inverse masses along x, y and z are 0.21, 0.20 and 0.15 per electron mass.
The conduction bottom lies at Γ in the down spin, and is 96% O p. Its inverse masses along x, y and z are 0.06, 0.01 and 0.00 per electron mass.
The net moment's size is 16.00 μB for the 32 atoms, with O 0.00 to 0.91 in the atoms' spheres.
The relaxation and the bands in r²SCAN+rVV10 took 11222 s on 16 CPU cores (Intel(R) Xeon(R) Processor @ 2.80GHz).
The bands nearest the valence top, in eV from it, for the up spin:
Γ: -0.28 -0.25 -0.23 -0.21 -0.15 -0.12 -0.10 -0.01 4.63 5.29 6.13 6.18 6.47 6.52 6.59 6.67
X: -0.29 -0.25 -0.22 -0.21 -0.15 -0.13 -0.10 0.00 4.63 5.29 6.13 6.18 6.47 6.52 6.59 6.67
Y: -0.31 -0.27 -0.26 -0.19 -0.18 -0.15 -0.05 0.01 5.05 5.81 5.95 6.10 6.26 6.42 6.59 6.67
Z: -0.29 -0.28 -0.23 -0.20 -0.18 -0.14 -0.09 -0.02 5.52 5.68 5.86 6.05 6.45 6.51 6.73 6.86
R: -0.30 -0.27 -0.23 -0.20 -0.18 -0.15 -0.09 -0.03 5.52 5.67 5.84 6.05 6.46 6.50 6.74 6.86
T: -0.31 -0.26 -0.23 -0.18 -0.18 -0.15 -0.09 -0.03 5.53 5.67 5.84 6.05 6.46 6.50 6.74 6.86
U: -0.30 -0.28 -0.23 -0.20 -0.18 -0.14 -0.07 -0.03 5.53 5.68 5.86 6.05 6.45 6.51 6.73 6.86
V: -0.31 -0.30 -0.27 -0.19 -0.16 -0.14 -0.05 0.00 5.05 5.81 5.95 6.11 6.26 6.42 6.58 6.67
0.5 of the way from Γ to X: -0.29 -0.25 -0.22 -0.20 -0.15 -0.13 -0.10 0.00 4.63 5.29 6.13 6.18 6.47 6.52 6.59 6.67
0.5 of the way from Y to Γ: -0.30 -0.28 -0.25 -0.20 -0.16 -0.15 -0.06 -0.01 4.83 5.47 6.11 6.22 6.33 6.52 6.58 6.63
0.5 of the way from Γ to Z: -0.33 -0.28 -0.25 -0.23 -0.19 -0.13 -0.08 -0.03 5.03 5.60 6.00 6.21 6.41 6.55 6.61 6.70
0.5 of the way from R to Γ: -0.32 -0.28 -0.26 -0.22 -0.21 -0.13 -0.09 -0.03 5.02 5.59 6.00 6.22 6.42 6.55 6.60 6.69
0.5 of the way from Γ to T: -0.32 -0.29 -0.25 -0.23 -0.20 -0.13 -0.09 -0.03 5.02 5.59 6.00 6.22 6.42 6.55 6.60 6.69
0.5 of the way from U to Γ: -0.33 -0.27 -0.24 -0.23 -0.20 -0.14 -0.08 -0.03 5.03 5.60 6.00 6.21 6.41 6.55 6.61 6.70
0.5 of the way from Γ to V: -0.30 -0.28 -0.24 -0.20 -0.18 -0.14 -0.06 -0.01 4.83 5.47 6.11 6.22 6.33 6.52 6.58 6.63
The bands nearest the valence top, in eV from it, for the down spin:
Γ: -0.71 -0.54 -0.54 -0.41 -0.37 -0.29 -0.22 -0.08 2.01 2.15 2.57 2.65 2.70 2.77 2.84 2.92
X: -0.71 -0.54 -0.54 -0.41 -0.37 -0.29 -0.22 -0.08 2.02 2.15 2.57 2.65 2.70 2.77 2.84 2.92
Y: -0.79 -0.74 -0.62 -0.56 -0.55 -0.44 -0.27 -0.04 2.02 2.18 2.52 2.68 2.72 2.76 2.86 2.92
Z: -0.75 -0.72 -0.59 -0.46 -0.34 -0.31 -0.17 -0.09 2.06 2.15 2.65 2.72 2.76 2.80 2.89 2.94
R: -0.74 -0.72 -0.60 -0.47 -0.35 -0.30 -0.17 -0.07 2.06 2.16 2.57 2.71 2.78 2.88 2.93 2.95
T: -0.74 -0.72 -0.60 -0.47 -0.35 -0.30 -0.17 -0.07 2.06 2.16 2.57 2.71 2.78 2.88 2.93 2.95
U: -0.75 -0.72 -0.59 -0.46 -0.35 -0.31 -0.17 -0.09 2.06 2.15 2.65 2.72 2.76 2.80 2.89 2.94
V: -0.79 -0.74 -0.62 -0.56 -0.55 -0.44 -0.27 -0.04 2.02 2.18 2.52 2.68 2.72 2.76 2.86 2.92
0.5 of the way from Γ to X: -0.71 -0.54 -0.54 -0.41 -0.37 -0.29 -0.22 -0.08 2.01 2.15 2.57 2.65 2.70 2.77 2.84 2.92
0.5 of the way from Y to Γ: -0.75 -0.64 -0.58 -0.52 -0.45 -0.34 -0.26 -0.07 2.02 2.16 2.55 2.66 2.71 2.77 2.85 2.93
0.5 of the way from Γ to Z: -0.78 -0.67 -0.64 -0.53 -0.47 -0.35 -0.24 -0.12 2.03 2.16 2.62 2.66 2.73 2.79 2.88 2.91
0.5 of the way from R to Γ: -0.78 -0.67 -0.64 -0.53 -0.47 -0.37 -0.24 -0.12 2.03 2.16 2.58 2.67 2.77 2.79 2.86 2.92
0.5 of the way from Γ to T: -0.78 -0.67 -0.64 -0.53 -0.47 -0.37 -0.24 -0.12 2.03 2.16 2.58 2.67 2.77 2.79 2.86 2.92
0.5 of the way from U to Γ: -0.78 -0.67 -0.64 -0.53 -0.47 -0.35 -0.24 -0.12 2.03 2.16 2.62 2.66 2.73 2.79 2.88 2.91
0.5 of the way from Γ to V: -0.75 -0.64 -0.58 -0.52 -0.45 -0.34 -0.26 -0.07 2.02 2.16 2.55 2.66 2.72 2.77 2.85 2.93
The density of states per eV and atom, smeared by 0.1 eV, against the energy in eV from the valence top. An orbital's share counts only what lies in the atoms' spheres. Energies with no states are left out. Columns: total, O p, Ca d, Br p, up, down.
-8.0: 0.24 0.19 0.00 0.00 0.24 0.00
-7.8: 0.19 0.15 0.00 0.00 0.19 0.00
-7.6: 0.38 0.30 0.00 0.00 0.38 0.00
-7.4: 0.49 0.39 0.00 0.00 0.49 0.00
-7.2: 0.62 0.50 0.00 0.00 0.60 0.02
-7.0: 0.94 0.78 0.00 0.00 0.82 0.12
-6.8: 0.69 0.58 0.00 0.00 0.67 0.02
-6.6: 0.13 0.10 0.00 0.00 0.09 0.04
-6.4: 0.22 0.15 0.00 0.00 0.02 0.20
-6.2: 0.36 0.25 0.00 0.00 0.04 0.32
-6.0: 0.44 0.33 0.00 0.00 0.03 0.42
-5.8: 0.26 0.20 0.00 0.00 0.00 0.26
-5.6: 0.29 0.19 0.00 0.00 0.04 0.25
-5.4: 0.24 0.17 0.00 0.00 0.02 0.22
-5.2: 0.14 0.10 0.00 0.00 0.00 0.14
-5.0: 0.42 0.29 0.00 0.01 0.03 0.39
-4.8: 0.48 0.34 0.00 0.01 0.03 0.45
-4.6: 0.60 0.43 0.00 0.01 0.03 0.56
-4.4: 0.51 0.34 0.00 0.02 0.06 0.45
-4.2: 0.18 0.14 0.00 0.00 0.01 0.18
-4.0: 0.03 0.02 0.00 0.00 0.00 0.03
-3.6: 0.11 0.05 0.00 0.01 0.06 0.05
-3.4: 0.38 0.15 0.00 0.04 0.19 0.19
-3.2: 0.14 0.06 0.00 0.02 0.07 0.07
-3.0: 0.19 0.07 0.00 0.02 0.10 0.09
-2.8: 0.29 0.11 0.00 0.04 0.14 0.14
-2.6: 0.24 0.08 0.00 0.05 0.12 0.12
-2.4: 0.34 0.08 0.01 0.10 0.17 0.16
-2.2: 0.40 0.09 0.01 0.12 0.20 0.20
-2.0: 0.59 0.11 0.01 0.20 0.30 0.29
-1.8: 0.48 0.10 0.01 0.17 0.24 0.24
-1.6: 0.70 0.17 0.01 0.24 0.38 0.32
-1.4: 0.83 0.26 0.01 0.25 0.45 0.37
-1.2: 0.83 0.28 0.02 0.25 0.47 0.36
-1.0: 0.77 0.25 0.02 0.24 0.41 0.36
-0.8: 0.84 0.28 0.01 0.27 0.50 0.35
-0.6: 1.22 0.53 0.01 0.33 0.87 0.36
-0.4: 1.39 0.67 0.01 0.34 1.03 0.35
-0.2: 1.12 0.59 0.01 0.24 0.85 0.26
0.0: 0.40 0.21 0.00 0.09 0.31 0.10
0.2: 0.02 0.01 0.00 0.00 0.01 0.00
1.8: 0.01 0.01 0.00 0.00 0.00 0.01
2.0: 0.15 0.11 0.00 0.00 0.00 0.15
2.2: 0.15 0.11 0.00 0.00 0.00 0.15
2.4: 0.04 0.03 0.00 0.00 0.00 0.04
2.6: 0.26 0.19 0.00 0.00 0.00 0.26
2.8: 0.48 0.36 0.00 0.00 0.00 0.48
3.0: 0.61 0.46 0.00 0.00 0.00 0.61
3.2: 0.54 0.42 0.00 0.00 0.00 0.54
3.4: 0.24 0.19 0.00 0.00 0.00 0.24
3.6: 0.02 0.01 0.00 0.00 0.00 0.02
4.6: 0.01 0.00 0.00 0.00 0.01 0.01
4.8: 0.03 0.00 0.00 0.00 0.02 0.01
5.0: 0.09 0.01 0.00 0.01 0.04 0.05
5.2: 0.07 0.01 0.01 0.01 0.03 0.03
5.4: 0.12 0.01 0.02 0.01 0.06 0.06
5.6: 0.19 0.01 0.06 0.01 0.10 0.09
5.8: 0.21 0.01 0.07 0.01 0.11 0.10
6.0: 0.24 0.01 0.07 0.01 0.12 0.11
6.2: 0.27 0.01 0.09 0.01 0.14 0.14
6.4: 0.38 0.01 0.15 0.01 0.21 0.17
6.6: 0.59 0.02 0.26 0.01 0.30 0.29
6.8: 0.48 0.02 0.21 0.01 0.24 0.24
7.0: 0.50 0.01 0.23 0.01 0.24 0.26
7.2: 0.51 0.01 0.24 0.01 0.27 0.24
7.4: 0.78 0.02 0.40 0.02 0.40 0.38
7.6: 0.67 0.02 0.35 0.02 0.32 0.35
7.8: 0.57 0.02 0.30 0.02 0.29 0.28
8.0: 0.56 0.02 0.28 0.02 0.28 0.28
8.2: 0.54 0.02 0.27 0.02 0.28 0.26
8.4: 0.63 0.03 0.29 0.02 0.34 0.29
8.6: 0.55 0.03 0.20 0.02 0.31 0.24

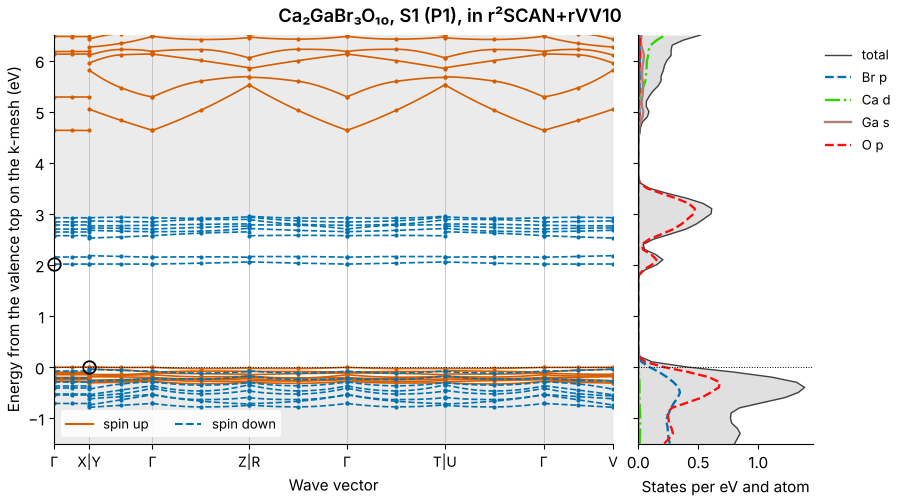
Bands and density of states of S1, in its cell of 32 atoms. The gap is 2.01 eV and indirect. The valence top lies at Y with most weight on O p, and the conduction bottom at Γ with most on O p. Dots are calculated levels and lines join them in order of energy; only 16 bands round the valence top were kept for each spin, and any others lie in the grey areas. Rings mark the band edges.

S12, an ordered state, has 64 atoms in the cell that was calculated.
Relaxed:
P1; a 8.380, b 11.037, c 15.028, α 91.2, β 95.5, γ 109.2
Ca 0.625 0.128 0.573
Ca 0.953 0.485 0.562
Ca 0.581 0.012 0.361
Ca 0.294 0.320 0.560
Ca 0.625 0.628 0.573
Ca 0.952 0.985 0.561
Ca 0.582 0.513 0.361
Ca 0.292 0.820 0.561
Ga 0.220 0.009 0.423
Ga 0.968 0.197 0.423
Ga 0.220 0.510 0.423
Ga 0.968 0.697 0.423
Br 0.241 0.500 0.268
Br 0.643 0.392 0.656
Br 0.305 0.072 0.662
Br 0.983 0.240 0.661
Br 0.884 0.162 0.268
Br 0.589 0.273 0.412
Br 0.239 0.997 0.268
Br 0.640 0.890 0.655
Br 0.304 0.569 0.662
Br 0.983 0.741 0.662
Br 0.885 0.659 0.268
Br 0.594 0.774 0.411
O 0.139 0.331 0.885
O 0.546 0.309 0.911
O 0.754 0.030 0.048
O 0.139 0.232 0.094
O 0.320 0.507 0.056
O 0.898 0.410 0.103
O 0.548 0.381 0.195
O 0.689 0.165 0.800
O 0.150 0.127 0.079
O 0.701 0.117 0.062
O 0.136 0.221 0.886
O 0.506 0.344 0.980
O 0.706 0.096 0.859
O 0.531 0.271 0.173
O 0.323 0.021 0.886
O 0.911 0.407 0.023
O 0.059 0.367 0.466
O 0.794 0.084 0.474
O 0.147 0.138 0.466
O 0.416 0.489 0.474
O 0.011 0.638 0.893
O 0.398 0.777 0.851
O 0.720 0.616 0.055
O 0.196 0.807 0.064
O 0.359 0.035 0.966
O 0.951 0.930 0.913
O 0.544 0.879 0.195
O 0.677 0.659 0.806
O 0.141 0.706 0.098
O 0.785 0.723 0.031
O 0.998 0.545 0.845
O 0.514 0.825 0.909
O 0.603 0.577 0.854
O 0.550 0.778 0.165
O 0.339 0.577 0.994
O 0.939 0.935 0.833
O 0.058 0.866 0.466
O 0.795 0.583 0.474
O 0.148 0.639 0.466
O 0.415 0.988 0.474
Ca has 2 or 3 O at 2.27–2.52 Å; Ga has 3 O at 1.83–1.88 Å; O–O contacts of 1.21 Å.
By those neighbours, the Ca polyhedra share corners and edges with one another and form sheets; the Ga polyhedra share corners with one another and form chains; no two Br share an anion. All the bonds between cations and anions together form isolated groups and sheets.
Volume 20.38 Å³/atom. Energy +3.1 meV/atom above DFT's lowest, where the learned potential had +1.0 above its own lowest of these.
On the final k-mesh, 3×3×2, the largest force is 0.041 eV/Å.
The gap is 2.01 eV, and the smallest direct one 2.07 eV.
The valence top lies at k = (0.000, 0.000, 0.500) in the calculated cell's axes in the up spin, and is 69% O p and 29% Br p. Its inverse masses along x, y and z are 0.09, 0.14 and 0.09 per electron mass.
The conduction bottom lies at k = (0.333, 0.000, 0.000) in the calculated cell's axes in the down spin, and is 96% O p. Its inverse masses along x, y and z are 0.02, 0.05 and 0.00 per electron mass.
The net moment's size is 32.00 μB for the 64 atoms, with O 0.00 to 0.91 in the atoms' spheres.
The relaxation and the bands in r²SCAN+rVV10 took 33152 s on 16 CPU cores (AMD EPYC).

S14, an ordered state, has 64 atoms in the cell that was calculated.
Its relaxation, from the learned potential's structure, with the volume in Å³/atom, the pressure in GPa, the largest force in eV/Å and the energy in meV/atom above the last step's:
21.139 +0.09 0.256 +2.14
20.856 +0.25 0.261 +1.78
20.660 +0.21 0.175 +1.22
20.538 -0.06 0.055 +0.85
20.476 -0.02 0.058 +0.80
20.500 -0.07 0.138 +0.76
20.485 -0.14 0.508 +0.69
20.457 -0.09 0.196 +0.61
20.454 -0.13 0.233 +0.47
20.375 -0.06 0.304 +0.39
20.324 -0.04 0.350 +0.33
20.265 -0.06 0.301 +0.28
20.265 -0.06 0.298 +0.28
19.971 +0.17 0.275 +0.52
20.334 -0.06 0.044 +0.22
20.332 -0.02 0.063 +0.20
20.354 -0.06 0.100 +0.16
20.310 -0.10 0.323 +0.14
20.285 -0.05 0.069 +0.10
20.267 -0.04 0.083 +0.07
20.253 -0.08 0.147 +0.04
20.267 -0.06 0.081 +0.01
20.267 -0.06 0.081 +0.01
19.975 +0.16 0.059 +0.18
20.292 -0.05 0.017 0.00
Relaxed:
P1; a 8.373, b 11.040, c 15.353, α 94.2, β 101.4, γ 109.2
Ca 0.198 0.683 0.570
Ca 0.526 0.039 0.560
Ca 0.100 0.538 0.357
Ca 0.863 0.374 0.560
Ca 0.199 0.183 0.569
Ca 0.522 0.538 0.558
Ca 0.103 0.038 0.358
Ca 0.864 0.873 0.558
Ga 0.757 0.045 0.420
Ga 0.504 0.732 0.419
Ga 0.755 0.544 0.420
Ga 0.505 0.231 0.421
Br 0.733 0.512 0.264
Br 0.576 0.308 0.660
Br 0.238 0.958 0.653
Br 0.902 0.640 0.660
Br 0.380 0.677 0.263
Br 0.120 0.805 0.410
Br 0.741 0.017 0.264
Br 0.578 0.807 0.659
Br 0.235 0.457 0.652
Br 0.904 0.139 0.661
Br 0.384 0.169 0.265
Br 0.132 0.307 0.407
O 0.387 0.374 0.855
O 0.351 0.223 0.055
O 0.802 0.504 0.053
O 0.977 0.049 0.073
O 0.174 0.532 0.041
O 0.636 0.768 0.101
O 0.029 0.870 0.201
O 0.799 0.723 0.867
O 0.008 0.971 0.025
O 0.694 0.539 0.008
O 0.448 0.291 0.872
O 0.410 0.340 0.072
O 0.930 0.713 0.911
O 0.080 0.314 0.161
O 0.295 0.000 0.906
O 0.633 0.810 0.030
O 0.605 0.406 0.463
O 0.342 0.626 0.470
O 0.696 0.180 0.464
O 0.963 0.529 0.471
O 0.034 0.257 0.948
O 0.304 0.733 0.828
O 0.649 0.119 0.063
O 0.346 0.918 0.103
O 0.152 0.954 0.856
O 0.856 0.426 0.861
O 0.022 0.389 0.193
O 0.637 0.078 0.826
O 0.275 0.821 0.048
O 0.705 0.214 0.028
O 0.049 0.183 0.891
O 0.408 0.679 0.847
O 0.665 0.999 0.872
O 0.009 0.761 0.170
O 0.294 0.553 0.004
O 0.982 0.451 0.829
O 0.606 0.908 0.463
O 0.344 0.123 0.472
O 0.693 0.679 0.463
O 0.965 0.031 0.471
Ca has 2 or 3 O at 2.27–2.52 Å; Ga has 3 O at 1.83–1.89 Å; O–O contacts of 1.21 Å.
By those neighbours, the Ca polyhedra share corners and edges with one another and form sheets; the Ga polyhedra share corners with one another and form chains; no two Br share an anion. All the bonds between cations and anions together form isolated groups and sheets.

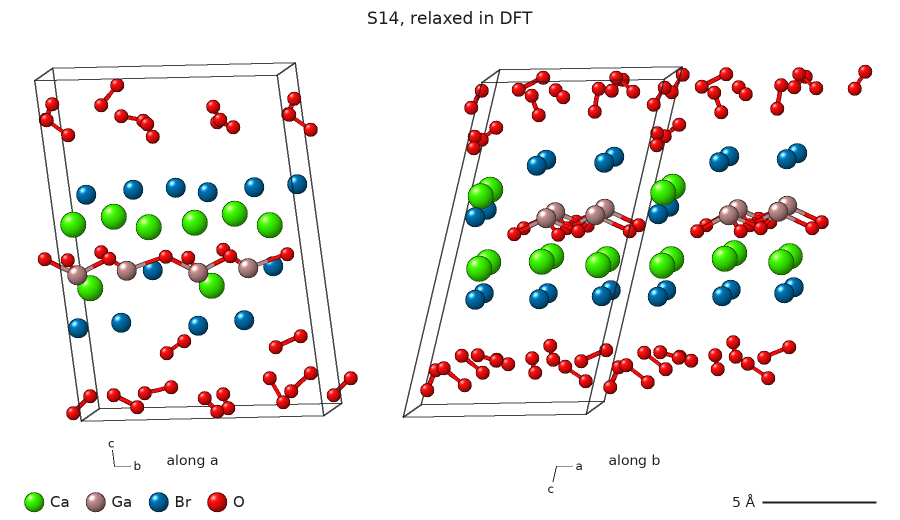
S14, relaxed in DFT, seen along a (left) and along b (right), with its conventional cell outlined. The bonds of Ca are left out.

Volume 20.29 Å³/atom. Energy +3.0 meV/atom above DFT's lowest, where the learned potential had +1.0 above its own lowest of these.
On the final k-mesh, 3×3×2, the largest force is 0.017 eV/Å.
The gap is 1.98 eV, and the smallest direct one 2.07 eV.
The valence top lies at k = (0.333, 0.000, 0.000) in the calculated cell's axes in the up spin, and is 72% O p and 26% Br p. Its inverse masses along x, y and z are 0.07, 0.09 and 0.05 per electron mass.
The conduction bottom lies at k = (0.000, 0.000, 0.500) in the calculated cell's axes in the down spin, and is 96% O p. Its inverse masses along x, y and z are 0.02, 0.07 and 0.01 per electron mass.
The net moment's size is 32.00 μB for the 64 atoms, with O 0.00 to 0.91 in the atoms' spheres.
The relaxation and the bands in r²SCAN+rVV10 took 13459 s on 16 CPU cores (AMD EPYC), not counting earlier runs of it.
The density of states per eV and atom, smeared by 0.1 eV, against the energy in eV from the valence top. An orbital's share counts only what lies in the atoms' spheres. Energies with no states are left out. Columns: total, O p, Ca d, Br p, up, down.
-8.0: 0.13 0.10 0.00 0.00 0.13 0.00
-7.8: 0.11 0.09 0.00 0.00 0.11 0.00
-7.6: 0.41 0.32 0.00 0.00 0.41 0.00
-7.4: 0.45 0.36 0.00 0.00 0.45 0.00
-7.2: 0.62 0.50 0.00 0.00 0.58 0.04
-7.0: 0.96 0.79 0.00 0.00 0.86 0.11
-6.8: 0.72 0.60 0.00 0.00 0.72 0.01
-6.6: 0.18 0.15 0.00 0.00 0.16 0.02
-6.4: 0.20 0.13 0.00 0.00 0.03 0.17
-6.2: 0.30 0.20 0.00 0.00 0.05 0.26
-6.0: 0.37 0.28 0.00 0.00 0.01 0.36
-5.8: 0.49 0.35 0.00 0.00 0.04 0.45
-5.6: 0.27 0.21 0.00 0.00 0.01 0.27
-5.4: 0.09 0.06 0.00 0.00 0.01 0.08
-5.2: 0.28 0.18 0.00 0.00 0.04 0.25
-5.0: 0.34 0.25 0.00 0.00 0.01 0.33
-4.8: 0.48 0.33 0.00 0.01 0.04 0.44
-4.6: 0.56 0.39 0.00 0.01 0.04 0.51
-4.4: 0.60 0.43 0.00 0.01 0.04 0.56
-4.2: 0.21 0.17 0.00 0.00 0.00 0.21
-4.0: 0.01 0.01 0.00 0.00 0.00 0.01
-3.8: 0.01 0.00 0.00 0.00 0.00 0.00
-3.6: 0.18 0.07 0.00 0.02 0.09 0.08
-3.4: 0.37 0.15 0.00 0.04 0.18 0.19
-3.2: 0.10 0.04 0.00 0.01 0.05 0.05
-3.0: 0.23 0.09 0.00 0.03 0.12 0.11
-2.8: 0.26 0.10 0.00 0.04 0.13 0.13
-2.6: 0.25 0.07 0.00 0.06 0.12 0.12
-2.4: 0.36 0.08 0.01 0.11 0.18 0.18
-2.2: 0.41 0.10 0.01 0.12 0.21 0.20
-2.0: 0.59 0.11 0.01 0.21 0.30 0.30
-1.8: 0.48 0.11 0.01 0.16 0.25 0.23
-1.6: 0.73 0.19 0.01 0.24 0.39 0.33
-1.4: 0.85 0.27 0.01 0.25 0.47 0.38
-1.2: 0.82 0.27 0.02 0.25 0.46 0.35
-1.0: 0.75 0.24 0.02 0.24 0.39 0.35
-0.8: 0.81 0.26 0.01 0.27 0.47 0.33
-0.6: 1.11 0.42 0.01 0.34 0.76 0.36
-0.4: 1.34 0.64 0.01 0.33 0.99 0.35
-0.2: 1.18 0.67 0.01 0.22 0.93 0.25
0.0: 0.42 0.25 0.00 0.07 0.35 0.06
0.2: 0.01 0.01 0.00 0.00 0.01 0.00
1.8: 0.02 0.01 0.00 0.00 0.00 0.02
2.0: 0.19 0.14 0.00 0.00 0.00 0.19
2.2: 0.10 0.08 0.00 0.00 0.00 0.10
2.4: 0.02 0.02 0.00 0.00 0.00 0.02
2.6: 0.23 0.17 0.00 0.00 0.00 0.23
2.8: 0.38 0.28 0.00 0.00 0.00 0.38
3.0: 0.56 0.42 0.00 0.00 0.00 0.56
3.2: 0.64 0.49 0.00 0.00 0.00 0.64
3.4: 0.34 0.26 0.00 0.00 0.00 0.34
3.6: 0.03 0.02 0.00 0.00 0.00 0.03
4.6: 0.02 0.00 0.00 0.00 0.01 0.01
4.8: 0.05 0.01 0.00 0.01 0.03 0.02
5.0: 0.07 0.01 0.00 0.01 0.03 0.04
5.2: 0.09 0.01 0.01 0.01 0.05 0.05
5.4: 0.12 0.01 0.03 0.01 0.06 0.06
5.6: 0.21 0.01 0.07 0.01 0.11 0.10
5.8: 0.22 0.01 0.07 0.01 0.11 0.11
6.0: 0.26 0.02 0.08 0.01 0.13 0.12
6.2: 0.27 0.01 0.09 0.01 0.14 0.13
6.4: 0.47 0.02 0.19 0.01 0.25 0.22
6.6: 0.58 0.02 0.24 0.02 0.28 0.30
6.8: 0.41 0.01 0.18 0.01 0.21 0.20
7.0: 0.49 0.01 0.23 0.01 0.24 0.25
7.2: 0.58 0.02 0.28 0.02 0.31 0.28
7.4: 0.77 0.02 0.39 0.02 0.39 0.38
7.6: 0.64 0.02 0.33 0.02 0.31 0.33
7.8: 0.60 0.02 0.30 0.02 0.30 0.29
8.0: 0.56 0.02 0.27 0.02 0.28 0.28
8.2: 0.57 0.02 0.27 0.02 0.30 0.27
8.4: 0.61 0.03 0.27 0.02 0.33 0.28

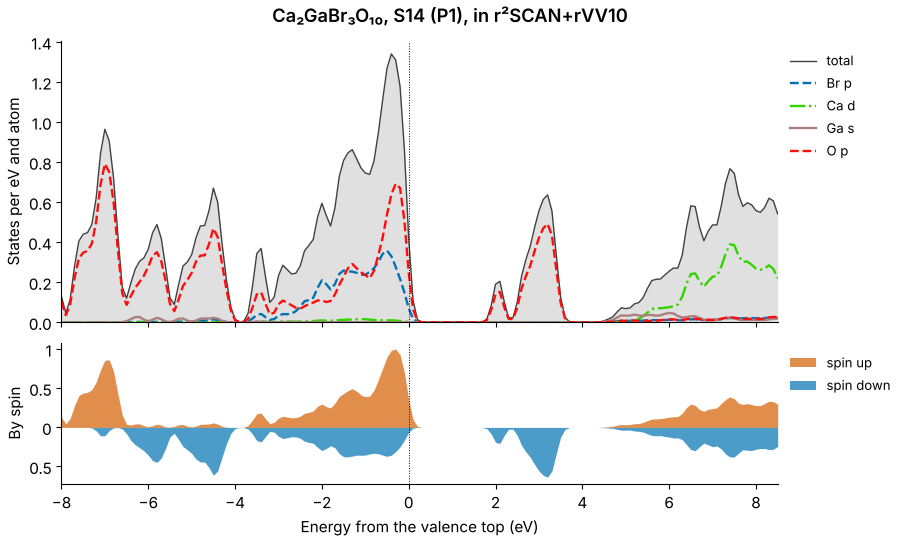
Density of states of S14, smeared by 0.1 eV. The gap on the k-mesh is 1.98 eV. The valence top has most weight on O p, and the conduction bottom on O p. No bands along a path were calculated for this cell of 64 atoms.

S15, an ordered state, has 64 atoms in the cell that was calculated.
Its relaxation, from the learned potential's structure, with the volume in Å³/atom, the pressure in GPa, the largest force in eV/Å and the energy in meV/atom above the last step's:
21.148 +0.10 0.254 +2.08
20.866 +0.26 0.265 +1.71
20.666 +0.27 0.213 +1.22
20.523 +0.15 0.113 +0.72
20.374 +0.08 0.061 +0.49
20.249 -0.06 0.074 +0.34
20.189 -0.10 0.130 +0.29
20.176 -0.13 0.226 +0.20
20.149 -0.16 0.452 +0.12
20.149 -0.15 0.451 +0.15
19.881 +0.05 0.431 +0.34
20.242 -0.08 0.091 +0.01
20.228 +0.03 0.072 -0.02
20.224 -0.02 0.077 -0.06
20.165 -0.06 0.152 -0.09
20.109 -0.06 0.102 -0.10
20.117 -0.07 0.184 -0.12
20.184 -0.04 0.093 -0.15
20.207 +0.02 0.254 -0.16
20.399 -0.10 0.466 0.00
The relaxation didn't finish. Its last structure:
P1; a 8.402, b 11.037, c 14.838, α 91.2, β 94.7, γ 109.2
Ca 0.391 0.070 0.421
Ca 0.063 0.263 0.432
Ca 0.428 0.487 0.634
Ca 0.723 0.428 0.432
Ca 0.391 0.569 0.421
Ca 0.063 0.764 0.432
Ca 0.428 0.987 0.635
Ca 0.722 0.928 0.433
Ga 0.791 0.162 0.572
Ga 0.043 0.475 0.572
Ga 0.791 0.662 0.571
Ga 0.043 0.975 0.572
Br 0.125 0.492 0.729
Br 0.376 0.321 0.337
Br 0.713 0.169 0.331
Br 0.037 0.001 0.332
Br 0.767 0.149 0.729
Br 0.420 0.240 0.583
Br 0.124 0.990 0.729
Br 0.377 0.821 0.337
Br 0.713 0.669 0.331
Br 0.037 0.500 0.332
Br 0.766 0.649 0.728
Br 0.421 0.741 0.582
O 0.438 0.323 0.014
O 0.957 0.289 0.122
O 0.464 0.377 0.795
O 0.138 0.250 0.874
O 0.901 0.493 0.953
O 0.441 0.078 0.129
O 0.552 0.095 0.932
O 0.673 0.400 0.180
O 0.044 0.289 0.914
O 0.577 0.347 0.832
O 0.327 0.295 0.064
O 0.036 0.245 0.176
O 0.750 0.485 0.135
O 0.674 0.172 0.974
O 0.026 0.037 0.005
O 0.324 0.050 0.176
O 0.954 0.097 0.528
O 0.218 0.446 0.520
O 0.866 0.325 0.529
O 0.598 0.041 0.520
O 0.438 0.819 0.014
O 0.970 0.801 0.126
O 0.463 0.873 0.794
O 0.139 0.755 0.877
O 0.902 0.996 0.951
O 0.435 0.576 0.128
O 0.570 0.598 0.934
O 0.675 0.901 0.179
O 0.034 0.783 0.916
O 0.578 0.846 0.833
O 0.327 0.797 0.065
O 0.035 0.743 0.176
O 0.751 0.985 0.133
O 0.683 0.674 0.983
O 0.025 0.537 0.007
O 0.323 0.549 0.177
O 0.954 0.597 0.528
O 0.218 0.945 0.520
O 0.866 0.825 0.528
O 0.598 0.540 0.520
Ca has 2 or 3 O at 2.26–2.52 Å; Ga has 3 O at 1.83–1.88 Å; O–O contacts of 1.21 Å.
By those neighbours, the Ca polyhedra share corners and edges with one another and form sheets; the Ga polyhedra share corners with one another and form chains; no two Br share an anion. All the bonds between cations and anions together form isolated groups and sheets.

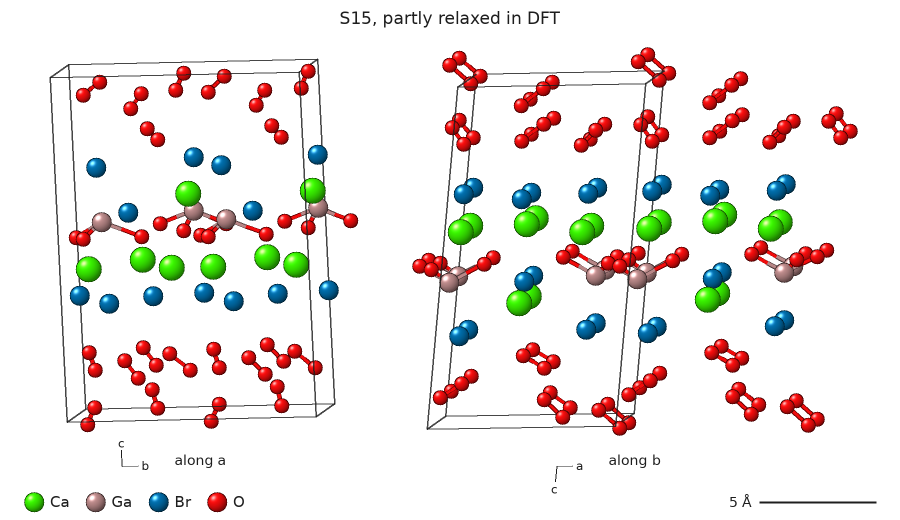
S15, partly relaxed in DFT, seen along a (left) and along b (right), with its conventional cell outlined. The bonds of Ca are left out.

Volume 20.21 Å³/atom. Energy +2.2 meV/atom above DFT's lowest, where the learned potential had +1.1 above its own lowest of these.
On the final k-mesh, 3×3×2, the largest force is 0.256 eV/Å.
The gap is 2.07 eV, and the smallest direct one 2.12 eV.
The valence top lies at k = (0.000, 0.000, 0.000) in the calculated cell's axes in the up spin, and is 73% O p and 25% Br p. Its inverse masses along x, y and z are 0.13, 0.33 and 0.03 per electron mass.
The conduction bottom lies at k = (0.333, 0.000, 0.000) in the calculated cell's axes in the down spin, and is 96% O p. Its inverse masses along x, y and z are 0.01, 0.02 and 0.00 per electron mass.
The net moment's size is 32.00 μB for the 64 atoms, with O 0.00 to 0.91 in the atoms' spheres.
The relaxation and the bands in r²SCAN+rVV10 took 33639 s on 16 CPU cores (AMD EPYC), not counting earlier runs of it.
The bands nearest the valence top, in eV from it, for the up spin:
Γ: -0.19 -0.17 -0.16 -0.15 -0.13 -0.09 -0.03 0.00 4.62 5.29 5.54 5.66 5.84 6.05 6.12 6.20
X: -0.19 -0.18 -0.16 -0.15 -0.12 -0.09 -0.03 0.00 4.62 5.29 5.54 5.66 5.84 6.04 6.12 6.20
Y: -0.20 -0.20 -0.16 -0.15 -0.13 -0.11 -0.03 -0.03 5.02 5.02 5.59 5.60 5.99 5.99 6.22 6.22
Z: -0.20 -0.17 -0.16 -0.14 -0.12 -0.06 -0.03 -0.01 5.03 5.52 5.69 5.82 5.85 5.92 6.04 6.12
R_2: -0.19 -0.19 -0.16 -0.16 -0.08 -0.08 -0.04 -0.04 5.21 5.22 5.73 5.73 5.81 5.81 6.18 6.18
T_2: -0.19 -0.19 -0.16 -0.14 -0.09 -0.08 -0.05 -0.04 5.21 5.22 5.73 5.73 5.81 5.81 6.18 6.18
U_2: -0.20 -0.17 -0.17 -0.14 -0.10 -0.06 -0.04 -0.01 5.03 5.53 5.69 5.82 5.86 5.92 6.04 6.12
V_2: -0.20 -0.19 -0.16 -0.16 -0.13 -0.11 -0.03 -0.02 5.02 5.02 5.59 5.60 5.99 5.99 6.22 6.22
0.2 of the way from Γ to X: -0.19 -0.17 -0.16 -0.15 -0.13 -0.09 -0.03 0.00 4.62 5.29 5.54 5.66 5.84 6.05 6.12 6.20
0.4 of the way from Γ to X: -0.19 -0.18 -0.16 -0.15 -0.12 -0.09 -0.03 0.00 4.62 5.29 5.54 5.66 5.84 6.05 6.12 6.20
0.6 of the way from Γ to X: -0.19 -0.18 -0.16 -0.15 -0.12 -0.09 -0.03 0.00 4.62 5.29 5.54 5.66 5.84 6.04 6.12 6.20
0.8 of the way from Γ to X: -0.19 -0.18 -0.16 -0.15 -0.12 -0.09 -0.03 0.00 4.62 5.29 5.54 5.66 5.84 6.04 6.12 6.20
0.2 of the way from Y to Γ: -0.21 -0.20 -0.16 -0.15 -0.13 -0.11 -0.03 -0.02 4.89 5.15 5.51 5.67 5.93 6.04 6.17 6.26
0.4 of the way from Y to Γ: -0.21 -0.19 -0.17 -0.15 -0.13 -0.10 -0.03 -0.02 4.78 5.27 5.42 5.72 5.87 6.08 6.13 6.27
0.6 of the way from Y to Γ: -0.20 -0.19 -0.17 -0.15 -0.13 -0.10 -0.03 -0.01 4.69 5.35 5.39 5.73 5.84 6.09 6.11 6.24
0.8 of the way from Y to Γ: -0.19 -0.18 -0.16 -0.15 -0.13 -0.09 -0.03 -0.01 4.63 5.30 5.49 5.69 5.84 6.06 6.12 6.21
0.2 of the way from Γ to Z: -0.20 -0.17 -0.16 -0.15 -0.12 -0.09 -0.03 0.00 4.65 5.32 5.53 5.66 5.87 6.03 6.12 6.22
0.4 of the way from Γ to Z: -0.20 -0.17 -0.17 -0.15 -0.10 -0.09 -0.04 -0.01 4.75 5.41 5.50 5.67 5.92 5.99 6.11 6.25
0.6 of the way from Γ to Z: -0.20 -0.17 -0.17 -0.15 -0.10 -0.08 -0.04 -0.01 4.88 5.50 5.54 5.67 5.93 5.99 6.08 6.21
0.8 of the way from Γ to Z: -0.20 -0.17 -0.16 -0.14 -0.11 -0.06 -0.04 -0.01 4.99 5.51 5.68 5.70 5.88 6.00 6.03 6.17
0.2 of the way from R_2 to Γ: -0.20 -0.18 -0.16 -0.15 -0.09 -0.08 -0.05 -0.03 5.06 5.34 5.62 5.71 5.83 5.91 6.11 6.25
0.4 of the way from R_2 to Γ: -0.20 -0.17 -0.17 -0.15 -0.10 -0.08 -0.05 -0.02 4.90 5.44 5.51 5.66 5.88 6.01 6.07 6.28
0.6 of the way from R_2 to Γ: -0.20 -0.19 -0.17 -0.15 -0.11 -0.09 -0.04 -0.01 4.75 5.40 5.50 5.64 5.88 6.06 6.08 6.27
0.8 of the way from R_2 to Γ: -0.20 -0.18 -0.16 -0.15 -0.12 -0.09 -0.03 -0.01 4.65 5.32 5.53 5.65 5.86 6.05 6.11 6.22
0.2 of the way from Γ to T_2: -0.20 -0.18 -0.16 -0.15 -0.13 -0.09 -0.03 -0.01 4.65 5.32 5.53 5.65 5.86 6.05 6.11 6.22
0.4 of the way from Γ to T_2: -0.20 -0.19 -0.16 -0.15 -0.12 -0.09 -0.04 -0.01 4.75 5.40 5.50 5.64 5.88 6.06 6.08 6.27
0.6 of the way from Γ to T_2: -0.20 -0.17 -0.16 -0.15 -0.10 -0.08 -0.05 -0.02 4.90 5.44 5.51 5.66 5.88 6.02 6.07 6.27
0.8 of the way from Γ to T_2: -0.20 -0.18 -0.15 -0.15 -0.09 -0.08 -0.05 -0.03 5.06 5.34 5.62 5.71 5.83 5.92 6.11 6.24
0.2 of the way from U_2 to Γ: -0.20 -0.17 -0.17 -0.15 -0.10 -0.07 -0.04 -0.01 4.99 5.51 5.68 5.70 5.88 6.00 6.03 6.17
0.4 of the way from U_2 to Γ: -0.20 -0.18 -0.17 -0.15 -0.10 -0.07 -0.04 -0.01 4.87 5.50 5.54 5.67 5.93 5.99 6.08 6.21
0.6 of the way from U_2 to Γ: -0.20 -0.18 -0.17 -0.15 -0.10 -0.09 -0.04 -0.01 4.75 5.41 5.50 5.67 5.92 5.99 6.11 6.25
0.8 of the way from U_2 to Γ: -0.20 -0.17 -0.16 -0.15 -0.12 -0.09 -0.03 0.00 4.65 5.32 5.53 5.66 5.87 6.03 6.12 6.22
0.2 of the way from Γ to V_2: -0.19 -0.18 -0.16 -0.15 -0.13 -0.09 -0.03 -0.01 4.63 5.30 5.49 5.69 5.84 6.06 6.12 6.21
0.4 of the way from Γ to V_2: -0.20 -0.19 -0.17 -0.15 -0.12 -0.10 -0.03 -0.01 4.69 5.35 5.39 5.73 5.84 6.08 6.11 6.24
0.6 of the way from Γ to V_2: -0.20 -0.20 -0.17 -0.15 -0.12 -0.10 -0.03 -0.02 4.78 5.28 5.42 5.72 5.87 6.08 6.13 6.27
0.8 of the way from Γ to V_2: -0.20 -0.19 -0.16 -0.16 -0.13 -0.11 -0.03 -0.02 4.90 5.15 5.51 5.67 5.93 6.04 6.17 6.26
The bands nearest the valence top, in eV from it, for the down spin:
Γ: -0.37 -0.35 -0.30 -0.29 -0.22 -0.17 -0.08 -0.08 2.07 2.09 2.15 2.19 2.57 2.62 2.68 2.70
X: -0.37 -0.35 -0.30 -0.29 -0.22 -0.17 -0.08 -0.08 2.07 2.09 2.15 2.19 2.57 2.62 2.68 2.70
Y: -0.47 -0.47 -0.36 -0.36 -0.24 -0.24 -0.12 -0.12 2.07 2.09 2.16 2.18 2.58 2.59 2.70 2.72
Z: -0.46 -0.44 -0.34 -0.30 -0.27 -0.17 -0.08 -0.03 2.07 2.08 2.15 2.19 2.57 2.62 2.71 2.72
R_2: -0.39 -0.38 -0.34 -0.34 -0.20 -0.20 -0.09 -0.09 2.07 2.08 2.16 2.18 2.59 2.60 2.69 2.71
T_2: -0.39 -0.38 -0.34 -0.34 -0.20 -0.20 -0.09 -0.09 2.07 2.08 2.16 2.18 2.59 2.60 2.69 2.71
U_2: -0.46 -0.44 -0.34 -0.30 -0.27 -0.17 -0.08 -0.04 2.07 2.08 2.15 2.19 2.58 2.62 2.71 2.72
V_2: -0.47 -0.47 -0.36 -0.36 -0.24 -0.24 -0.12 -0.12 2.07 2.09 2.16 2.18 2.58 2.60 2.70 2.72
0.2 of the way from Γ to X: -0.37 -0.35 -0.30 -0.29 -0.22 -0.17 -0.08 -0.08 2.07 2.09 2.15 2.19 2.57 2.62 2.68 2.70
0.4 of the way from Γ to X: -0.37 -0.35 -0.30 -0.29 -0.22 -0.17 -0.08 -0.08 2.07 2.09 2.15 2.19 2.57 2.62 2.68 2.70
0.6 of the way from Γ to X: -0.37 -0.35 -0.30 -0.29 -0.22 -0.17 -0.08 -0.08 2.07 2.09 2.15 2.19 2.57 2.62 2.68 2.70
0.8 of the way from Γ to X: -0.37 -0.35 -0.30 -0.29 -0.22 -0.17 -0.08 -0.08 2.07 2.09 2.15 2.19 2.57 2.62 2.68 2.70
0.2 of the way from Y to Γ: -0.46 -0.46 -0.36 -0.35 -0.24 -0.23 -0.12 -0.11 2.07 2.09 2.16 2.18 2.58 2.60 2.70 2.72
0.4 of the way from Y to Γ: -0.44 -0.42 -0.35 -0.33 -0.23 -0.21 -0.12 -0.11 2.07 2.09 2.16 2.19 2.58 2.60 2.69 2.72
0.6 of the way from Y to Γ: -0.41 -0.38 -0.33 -0.30 -0.23 -0.19 -0.11 -0.10 2.07 2.09 2.15 2.19 2.57 2.61 2.68 2.71
0.8 of the way from Y to Γ: -0.38 -0.35 -0.31 -0.29 -0.23 -0.17 -0.09 -0.09 2.07 2.09 2.15 2.19 2.57 2.62 2.68 2.71
0.2 of the way from Γ to Z: -0.38 -0.36 -0.29 -0.29 -0.23 -0.17 -0.09 -0.08 2.07 2.09 2.15 2.19 2.57 2.62 2.68 2.70
0.4 of the way from Γ to Z: -0.42 -0.38 -0.31 -0.27 -0.25 -0.17 -0.10 -0.07 2.07 2.09 2.15 2.19 2.57 2.62 2.69 2.71
0.6 of the way from Γ to Z: -0.44 -0.38 -0.36 -0.27 -0.26 -0.17 -0.10 -0.05 2.07 2.09 2.15 2.19 2.57 2.62 2.70 2.72
0.8 of the way from Γ to Z: -0.46 -0.41 -0.36 -0.29 -0.27 -0.17 -0.09 -0.04 2.07 2.08 2.15 2.19 2.57 2.62 2.71 2.73
0.2 of the way from R_2 to Γ: -0.38 -0.35 -0.34 -0.31 -0.22 -0.18 -0.09 -0.08 2.07 2.08 2.16 2.18 2.59 2.60 2.68 2.71
0.4 of the way from R_2 to Γ: -0.37 -0.34 -0.34 -0.27 -0.22 -0.16 -0.09 -0.09 2.07 2.09 2.16 2.18 2.59 2.60 2.68 2.70
0.6 of the way from R_2 to Γ: -0.40 -0.34 -0.33 -0.24 -0.22 -0.19 -0.09 -0.09 2.07 2.09 2.15 2.19 2.58 2.60 2.69 2.70
0.8 of the way from R_2 to Γ: -0.39 -0.34 -0.30 -0.28 -0.22 -0.17 -0.09 -0.08 2.07 2.09 2.15 2.19 2.57 2.61 2.68 2.70
0.2 of the way from Γ to T_2: -0.39 -0.34 -0.30 -0.28 -0.22 -0.17 -0.09 -0.08 2.07 2.09 2.15 2.19 2.57 2.61 2.68 2.70
0.4 of the way from Γ to T_2: -0.40 -0.34 -0.33 -0.24 -0.22 -0.19 -0.09 -0.09 2.07 2.09 2.15 2.19 2.58 2.60 2.69 2.70
0.6 of the way from Γ to T_2: -0.37 -0.34 -0.34 -0.27 -0.22 -0.16 -0.09 -0.09 2.07 2.09 2.16 2.18 2.59 2.60 2.68 2.70
0.8 of the way from Γ to T_2: -0.38 -0.35 -0.34 -0.31 -0.22 -0.18 -0.09 -0.08 2.07 2.08 2.16 2.18 2.59 2.60 2.68 2.71
0.2 of the way from U_2 to Γ: -0.46 -0.41 -0.36 -0.29 -0.27 -0.17 -0.09 -0.04 2.07 2.08 2.15 2.19 2.58 2.62 2.71 2.72
0.4 of the way from U_2 to Γ: -0.44 -0.38 -0.36 -0.27 -0.26 -0.17 -0.10 -0.05 2.07 2.09 2.15 2.19 2.58 2.62 2.70 2.72
0.6 of the way from U_2 to Γ: -0.42 -0.38 -0.31 -0.27 -0.25 -0.17 -0.10 -0.07 2.07 2.09 2.15 2.19 2.57 2.62 2.69 2.71
0.8 of the way from U_2 to Γ: -0.38 -0.36 -0.29 -0.29 -0.23 -0.17 -0.09 -0.08 2.07 2.09 2.15 2.19 2.57 2.62 2.68 2.70
0.2 of the way from Γ to V_2: -0.38 -0.35 -0.31 -0.29 -0.22 -0.17 -0.09 -0.09 2.07 2.09 2.15 2.19 2.57 2.62 2.68 2.71
0.4 of the way from Γ to V_2: -0.41 -0.38 -0.33 -0.30 -0.23 -0.19 -0.11 -0.10 2.07 2.09 2.15 2.19 2.57 2.61 2.68 2.71
0.6 of the way from Γ to V_2: -0.44 -0.42 -0.35 -0.33 -0.23 -0.21 -0.12 -0.11 2.07 2.09 2.16 2.19 2.58 2.60 2.69 2.72
0.8 of the way from Γ to V_2: -0.46 -0.46 -0.36 -0.35 -0.24 -0.23 -0.12 -0.11 2.07 2.09 2.16 2.18 2.58 2.60 2.70 2.72
The density of states per eV and atom, smeared by 0.1 eV, against the energy in eV from the valence top. An orbital's share counts only what lies in the atoms' spheres. Energies with no states are left out. Columns: total, O p, Ca d, Ga s, Br p, up, down.
-8.0: 0.26 0.21 0.00 0.00 0.00 0.26 0.00
-7.8: 0.16 0.12 0.00 0.00 0.00 0.16 0.00
-7.6: 0.42 0.33 0.00 0.00 0.00 0.42 0.00
-7.4: 0.51 0.41 0.00 0.00 0.00 0.51 0.00
-7.2: 0.64 0.52 0.00 0.00 0.00 0.63 0.01
-7.0: 0.93 0.76 0.00 0.00 0.00 0.81 0.12
-6.8: 0.71 0.60 0.00 0.00 0.00 0.68 0.03
-6.6: 0.10 0.08 0.00 0.00 0.00 0.08 0.02
-6.4: 0.20 0.14 0.00 0.01 0.00 0.02 0.18
-6.2: 0.36 0.25 0.00 0.03 0.00 0.05 0.32
-6.0: 0.44 0.33 0.00 0.01 0.00 0.01 0.42
-5.8: 0.31 0.21 0.00 0.02 0.00 0.04 0.27
-5.6: 0.24 0.17 0.00 0.01 0.00 0.01 0.23
-5.4: 0.19 0.13 0.00 0.00 0.00 0.01 0.18
-5.2: 0.34 0.22 0.00 0.02 0.00 0.04 0.30
-5.0: 0.28 0.20 0.00 0.00 0.00 0.01 0.27
-4.8: 0.56 0.40 0.00 0.01 0.01 0.03 0.53
-4.6: 0.54 0.38 0.00 0.02 0.01 0.04 0.51
-4.4: 0.55 0.38 0.00 0.02 0.01 0.05 0.50
-4.2: 0.19 0.14 0.00 0.00 0.00 0.01 0.18
-3.6: 0.11 0.05 0.00 0.00 0.01 0.06 0.05
-3.4: 0.38 0.16 0.01 0.00 0.04 0.19 0.19
-3.2: 0.14 0.05 0.00 0.00 0.02 0.06 0.07
-3.0: 0.19 0.07 0.00 0.00 0.03 0.10 0.09
-2.8: 0.28 0.11 0.00 0.00 0.04 0.14 0.14
-2.6: 0.24 0.08 0.00 0.00 0.05 0.13 0.12
-2.4: 0.33 0.08 0.01 0.00 0.10 0.17 0.16
-2.2: 0.40 0.10 0.01 0.00 0.12 0.20 0.20
-2.0: 0.58 0.11 0.01 0.00 0.20 0.29 0.29
-1.8: 0.49 0.10 0.01 0.00 0.17 0.25 0.25
-1.6: 0.65 0.16 0.01 0.00 0.22 0.35 0.31
-1.4: 0.83 0.25 0.01 0.00 0.26 0.45 0.38
-1.2: 0.86 0.30 0.02 0.00 0.25 0.51 0.36
-1.0: 0.78 0.25 0.02 0.00 0.24 0.41 0.36
-0.8: 0.78 0.25 0.01 0.00 0.26 0.44 0.34
-0.6: 1.20 0.50 0.01 0.00 0.33 0.84 0.36
-0.4: 1.45 0.71 0.01 0.00 0.35 1.10 0.35
-0.2: 1.15 0.62 0.01 0.00 0.24 0.89 0.26
0.0: 0.37 0.19 0.00 0.00 0.09 0.28 0.10
0.2: 0.01 0.01 0.00 0.00 0.00 0.01 0.00
2.0: 0.12 0.09 0.00 0.00 0.00 0.00 0.12
2.2: 0.18 0.13 0.00 0.00 0.00 0.00 0.18
2.4: 0.03 0.02 0.00 0.00 0.00 0.00 0.03
2.6: 0.25 0.18 0.00 0.00 0.00 0.00 0.25
2.8: 0.47 0.35 0.00 0.00 0.00 0.00 0.47
3.0: 0.61 0.46 0.00 0.00 0.00 0.00 0.61
3.2: 0.61 0.47 0.00 0.00 0.00 0.00 0.61
3.4: 0.23 0.18 0.00 0.00 0.00 0.00 0.23
3.6: 0.01 0.01 0.00 0.00 0.00 0.00 0.01
4.6: 0.01 0.00 0.00 0.01 0.00 0.01 0.01
4.8: 0.05 0.01 0.00 0.02 0.01 0.03 0.02
5.0: 0.07 0.01 0.00 0.03 0.01 0.03 0.04
5.2: 0.09 0.01 0.01 0.04 0.01 0.04 0.04
5.4: 0.11 0.01 0.02 0.03 0.01 0.06 0.05
5.6: 0.19 0.01 0.06 0.04 0.01 0.10 0.09
5.8: 0.21 0.01 0.07 0.04 0.01 0.11 0.10
6.0: 0.24 0.01 0.07 0.05 0.01 0.13 0.12
6.2: 0.26 0.01 0.08 0.04 0.01 0.13 0.13
6.4: 0.36 0.01 0.15 0.02 0.01 0.20 0.16
6.6: 0.59 0.02 0.26 0.03 0.01 0.30 0.29
6.8: 0.49 0.02 0.22 0.02 0.01 0.23 0.26
7.0: 0.51 0.01 0.23 0.01 0.01 0.25 0.26
7.2: 0.53 0.02 0.25 0.01 0.01 0.28 0.25
7.4: 0.76 0.02 0.38 0.02 0.02 0.39 0.37
7.6: 0.68 0.02 0.35 0.02 0.02 0.33 0.35
7.8: 0.61 0.02 0.30 0.02 0.02 0.33 0.28
8.0: 0.61 0.02 0.29 0.02 0.02 0.30 0.31
8.2: 0.58 0.02 0.27 0.02 0.02 0.31 0.27
8.4: 0.63 0.03 0.28 0.03 0.02 0.34 0.29
8.6: 0.55 0.03 0.18 0.06 0.02 0.29 0.26
8.8: 0.55 0.03 0.16 0.13 0.02 0.30 0.26
9.0: 0.50 0.03 0.11 1.81 0.02 0.24 0.26
9.2: 0.64 0.03 0.07 9.30 0.02 0.27 0.37
9.4: 0.58 0.03 0.08 4.69 0.02 0.29 0.29
9.6: 0.51 0.04 0.07 1.82 0.02 0.27 0.23
9.8: 0.48 0.04 0.06 1.02 0.02 0.25 0.23
10.0: 0.45 0.04 0.05 0.91 0.02 0.25 0.20
10.2: 0.48 0.04 0.05 0.63 0.02 0.27 0.21
10.4: 0.47 0.05 0.05 0.64 0.01 0.27 0.20
10.6: 0.52 0.06 0.05 0.47 0.02 0.29 0.23
10.8: 0.52 0.06 0.05 0.31 0.02 0.31 0.21
11.0: 0.57 0.07 0.05 0.24 0.02 0.31 0.26
11.2: 0.59 0.06 0.05 0.12 0.02 0.29 0.30
11.4: 0.56 0.06 0.05 0.06 0.02 0.27 0.29
11.6: 0.60 0.07 0.05 0.05 0.02 0.28 0.32
11.8: 0.56 0.06 0.04 0.03 0.02 0.27 0.28
12.0: 0.52 0.06 0.04 0.04 0.02 0.25 0.27

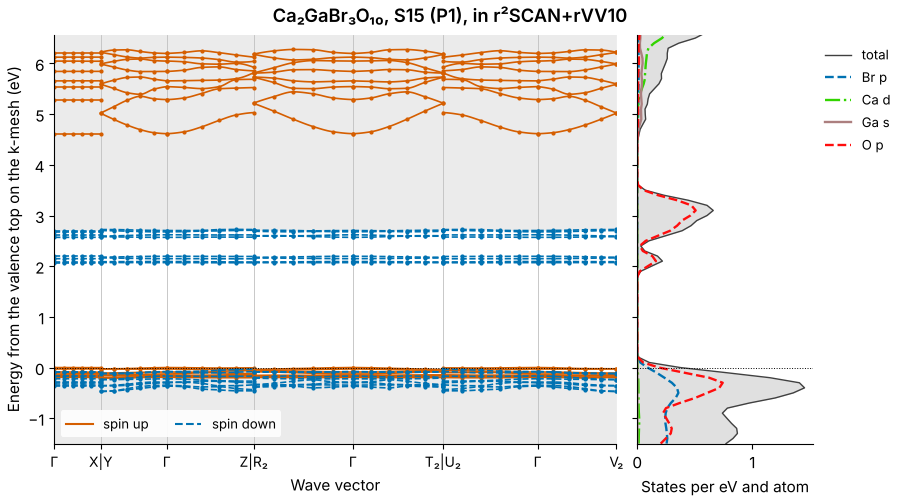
Bands and density of states of S15, in its cell of 64 atoms. The gap is 2.07 eV and indirect. The valence top lies at Γ with most weight on O p, and the conduction bottom at k = (0.33, 0.00, 0.00) in the calculated cell's axes with most on O p. Dots are calculated levels and lines join them in order of energy; only 16 bands round the valence top were kept for each spin, and any others lie in the grey areas.

S2, an ordered state, has 32 atoms in the cell that was calculated.
Its relaxation, from the learned potential's structure, with the volume in Å³/atom, the pressure in GPa, the largest force in eV/Å and the energy in meV/atom above the last step's:
20.457 +0.08 0.248 +1.75
20.079 +0.33 0.261 +1.22
19.842 +0.25 0.189 +0.53
19.667 +0.01 0.052 +0.20
19.671 -0.04 0.058 +0.15
19.748 -0.15 0.086 +0.12
19.701 -0.07 0.072 +0.09
19.673 -0.06 0.072 +0.06
19.620 -0.04 0.153 +0.05
19.622 -0.01 0.075 +0.03
19.659 -0.01 0.050 +0.01
19.719 -0.07 0.122 0.00
19.733 -0.06 0.064 0.00
The relaxation didn't finish. Its last structure:
P1; a 5.524, b 8.399, c 14.578, α 83.2, β 82.2, γ 71.0
Ca 0.787 0.509 0.553
Ca 0.457 0.168 0.552
Ca 0.067 0.837 0.564
Ca 0.934 0.868 0.345
Ga 0.900 0.234 0.410
Ga 0.274 0.486 0.410
Br 0.914 0.162 0.656
Br 0.558 0.825 0.650
Br 0.951 0.204 0.249
Br 0.252 0.485 0.656
Br 0.432 0.862 0.398
Br 0.275 0.561 0.249
O 0.983 0.709 0.870
O 0.664 0.485 0.815
O 0.054 0.100 0.021
O 0.853 0.581 0.089
O 0.403 0.294 0.062
O 0.422 0.752 0.961
O 0.733 0.904 0.175
O 0.342 0.129 0.820
O 0.811 0.468 0.057
O 0.910 0.057 0.981
O 0.048 0.801 0.809
O 0.837 0.391 0.857
O 0.535 0.062 0.859
O 0.529 0.923 0.147
O 0.370 0.361 0.984
O 0.292 0.723 0.031
O 0.594 0.397 0.454
O 0.024 0.662 0.462
O 0.138 0.309 0.454
O 0.834 0.041 0.462
Ca has 2 or 3 O at 2.27–2.52 Å; Ga has 3 O at 1.83–1.89 Å; O–O contacts of 1.21 Å.
By those neighbours, the Ca polyhedra share corners and edges with one another and form sheets; the Ga polyhedra share corners with one another and form chains; no two Br share an anion. All the bonds between cations and anions together form isolated groups and sheets.

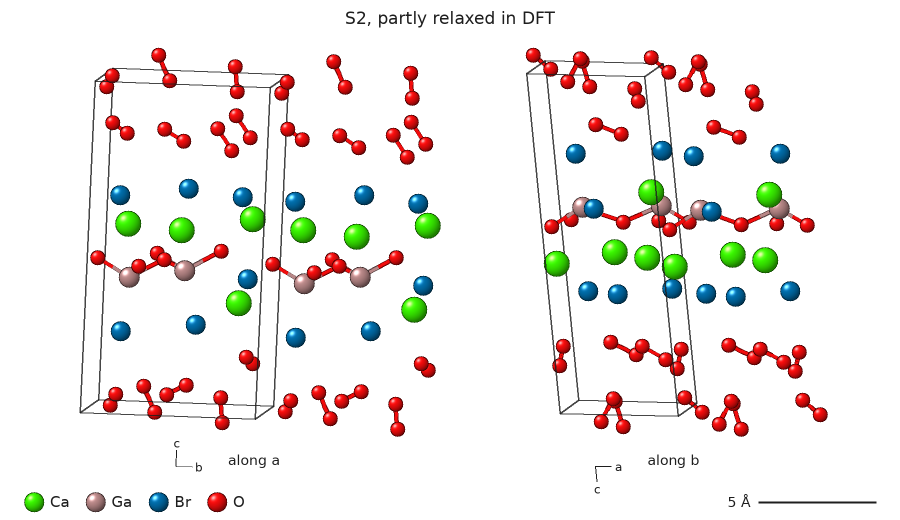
S2, partly relaxed in DFT, seen along a (left) and along b (right), with its conventional cell outlined. The bonds of Ca are left out.

Volume 19.73 Å³/atom. Energy +0.3 meV/atom above DFT's lowest, where the learned potential had +0.3 above its own lowest of these.
On the final k-mesh, 5×3×2, the largest force is 0.061 eV/Å.
The gap is 2.01 eV, and the smallest direct one 2.08 eV.
The valence top lies at V in the up spin, and is 57% O p and 40% Br p. Its inverse masses along x, y and z are 0.16, 0.28 and 0.03 per electron mass.
The conduction bottom lies at Γ in the down spin, and is 96% O p. Its inverse masses along x, y and z are 0.08, 0.00 and 0.00 per electron mass.
The net moment's size is 16.00 μB for the 32 atoms, with O 0.00 to 0.91 in the atoms' spheres.
The relaxation and the bands in r²SCAN+rVV10 took 9437 s on 16 CPU cores (AMD EPYC).
The bands nearest the valence top, in eV from it, for the up spin:
Γ: -0.32 -0.29 -0.28 -0.22 -0.16 -0.10 -0.09 -0.06 4.62 5.28 6.12 6.14 6.46 6.50 6.58 6.65
X: -0.32 -0.31 -0.27 -0.21 -0.17 -0.10 -0.09 -0.05 4.62 5.28 6.12 6.14 6.45 6.50 6.58 6.66
Y: -0.35 -0.32 -0.30 -0.22 -0.21 -0.12 -0.10 0.02 5.04 5.79 5.96 6.08 6.25 6.40 6.56 6.66
Z: -0.32 -0.28 -0.25 -0.22 -0.20 -0.16 -0.11 0.00 5.52 5.67 5.84 6.04 6.43 6.49 6.72 6.85
R: -0.29 -0.28 -0.22 -0.20 -0.17 -0.16 -0.08 -0.04 5.52 5.67 5.84 6.04 6.43 6.49 6.72 6.85
T: -0.29 -0.28 -0.22 -0.20 -0.18 -0.16 -0.07 -0.04 5.52 5.67 5.84 6.05 6.43 6.49 6.72 6.85
U: -0.29 -0.27 -0.25 -0.23 -0.18 -0.14 -0.12 -0.01 5.53 5.67 5.84 6.04 6.43 6.49 6.72 6.85
V: -0.36 -0.35 -0.31 -0.22 -0.22 -0.13 -0.09 0.02 5.04 5.79 5.96 6.08 6.25 6.40 6.56 6.66
0.5 of the way from Γ to X: -0.33 -0.30 -0.27 -0.22 -0.16 -0.10 -0.09 -0.06 4.62 5.28 6.12 6.14 6.46 6.50 6.58 6.66
0.5 of the way from Y to Γ: -0.33 -0.32 -0.29 -0.22 -0.17 -0.14 -0.09 -0.02 4.82 5.46 6.11 6.18 6.32 6.50 6.57 6.61
0.5 of the way from Γ to Z: -0.34 -0.32 -0.29 -0.24 -0.18 -0.14 -0.11 -0.03 5.02 5.58 5.99 6.19 6.40 6.54 6.59 6.68
0.5 of the way from R to Γ: -0.34 -0.33 -0.27 -0.24 -0.17 -0.15 -0.08 -0.05 5.02 5.58 5.99 6.20 6.39 6.53 6.59 6.68
0.5 of the way from Γ to T: -0.34 -0.32 -0.28 -0.24 -0.17 -0.15 -0.08 -0.06 5.02 5.58 5.99 6.20 6.39 6.53 6.58 6.68
0.5 of the way from U to Γ: -0.33 -0.32 -0.28 -0.24 -0.18 -0.14 -0.12 -0.03 5.02 5.58 5.99 6.19 6.40 6.54 6.59 6.68
0.5 of the way from Γ to V: -0.34 -0.32 -0.29 -0.22 -0.17 -0.14 -0.08 -0.02 4.82 5.46 6.11 6.19 6.32 6.50 6.56 6.61
The bands nearest the valence top, in eV from it, for the down spin:
Γ: -0.73 -0.56 -0.55 -0.42 -0.38 -0.30 -0.24 -0.09 2.03 2.17 2.52 2.67 2.73 2.79 2.87 2.92
X: -0.73 -0.56 -0.55 -0.42 -0.38 -0.30 -0.24 -0.09 2.03 2.17 2.52 2.67 2.73 2.79 2.87 2.92
Y: -0.82 -0.76 -0.63 -0.58 -0.56 -0.45 -0.27 -0.05 2.03 2.19 2.51 2.70 2.73 2.79 2.90 2.94
Z: -0.76 -0.73 -0.61 -0.47 -0.35 -0.32 -0.18 -0.10 2.08 2.17 2.62 2.66 2.74 2.80 2.82 2.93
R: -0.75 -0.73 -0.61 -0.48 -0.36 -0.32 -0.19 -0.09 2.08 2.17 2.55 2.72 2.75 2.77 2.83 2.93
T: -0.75 -0.73 -0.61 -0.48 -0.36 -0.32 -0.19 -0.09 2.08 2.17 2.55 2.72 2.75 2.77 2.83 2.94
U: -0.76 -0.73 -0.61 -0.47 -0.35 -0.32 -0.18 -0.10 2.08 2.17 2.61 2.66 2.74 2.80 2.82 2.93
V: -0.82 -0.76 -0.63 -0.58 -0.56 -0.45 -0.27 -0.05 2.03 2.19 2.51 2.70 2.73 2.79 2.90 2.94
0.5 of the way from Γ to X: -0.73 -0.56 -0.55 -0.42 -0.38 -0.30 -0.24 -0.09 2.03 2.17 2.52 2.67 2.73 2.79 2.87 2.92
0.5 of the way from Y to Γ: -0.77 -0.65 -0.59 -0.54 -0.47 -0.35 -0.26 -0.08 2.03 2.18 2.52 2.68 2.72 2.80 2.88 2.91
0.5 of the way from Γ to Z: -0.80 -0.69 -0.65 -0.54 -0.48 -0.37 -0.25 -0.13 2.05 2.17 2.56 2.69 2.71 2.80 2.87 2.89
0.5 of the way from R to Γ: -0.79 -0.69 -0.65 -0.54 -0.48 -0.38 -0.26 -0.12 2.05 2.17 2.55 2.69 2.73 2.81 2.83 2.91
0.5 of the way from Γ to T: -0.79 -0.69 -0.65 -0.54 -0.48 -0.38 -0.26 -0.12 2.05 2.17 2.55 2.69 2.73 2.81 2.83 2.91
0.5 of the way from U to Γ: -0.80 -0.69 -0.65 -0.54 -0.48 -0.37 -0.25 -0.13 2.05 2.17 2.56 2.69 2.71 2.81 2.87 2.89
0.5 of the way from Γ to V: -0.77 -0.65 -0.59 -0.54 -0.47 -0.35 -0.26 -0.08 2.03 2.18 2.51 2.68 2.72 2.80 2.88 2.91
The density of states per eV and atom, smeared by 0.1 eV, against the energy in eV from the valence top. An orbital's share counts only what lies in the atoms' spheres. Energies with no states are left out. Columns: total, O p, Ca d, Br p, up, down.
-8.0: 0.28 0.22 0.00 0.00 0.28 0.00
-7.8: 0.23 0.18 0.00 0.00 0.23 0.00
-7.6: 0.40 0.32 0.00 0.00 0.40 0.00
-7.4: 0.49 0.39 0.00 0.00 0.49 0.00
-7.2: 0.57 0.47 0.00 0.00 0.56 0.01
-7.0: 1.02 0.84 0.00 0.00 0.90 0.12
-6.8: 0.61 0.51 0.00 0.00 0.58 0.03
-6.6: 0.13 0.10 0.00 0.00 0.08 0.05
-6.4: 0.24 0.17 0.00 0.00 0.02 0.22
-6.2: 0.35 0.24 0.00 0.00 0.04 0.31
-6.0: 0.40 0.30 0.00 0.00 0.02 0.38
-5.8: 0.23 0.18 0.00 0.00 0.00 0.23
-5.6: 0.35 0.24 0.00 0.00 0.04 0.31
-5.4: 0.24 0.17 0.00 0.00 0.02 0.22
-5.2: 0.21 0.15 0.00 0.00 0.00 0.20
-5.0: 0.40 0.27 0.00 0.01 0.03 0.37
-4.8: 0.47 0.34 0.00 0.01 0.03 0.45
-4.6: 0.56 0.40 0.00 0.01 0.04 0.52
-4.4: 0.54 0.37 0.00 0.01 0.05 0.48
-4.2: 0.16 0.12 0.00 0.00 0.00 0.16
-4.0: 0.01 0.01 0.00 0.00 0.00 0.01
-3.6: 0.13 0.05 0.00 0.01 0.07 0.06
-3.4: 0.37 0.15 0.00 0.04 0.19 0.19
-3.2: 0.13 0.05 0.00 0.02 0.06 0.07
-3.0: 0.20 0.08 0.00 0.03 0.10 0.10
-2.8: 0.29 0.11 0.00 0.04 0.14 0.14
-2.6: 0.23 0.07 0.00 0.05 0.12 0.12
-2.4: 0.35 0.08 0.01 0.10 0.18 0.17
-2.2: 0.40 0.09 0.01 0.12 0.20 0.20
-2.0: 0.58 0.11 0.01 0.20 0.29 0.29
-1.8: 0.49 0.10 0.01 0.17 0.25 0.24
-1.6: 0.71 0.17 0.01 0.24 0.39 0.33
-1.4: 0.81 0.25 0.01 0.25 0.44 0.37
-1.2: 0.84 0.29 0.02 0.25 0.48 0.36
-1.0: 0.77 0.25 0.02 0.24 0.41 0.36
-0.8: 0.86 0.29 0.01 0.28 0.52 0.34
-0.6: 1.24 0.54 0.01 0.33 0.89 0.36
-0.4: 1.39 0.69 0.01 0.33 1.05 0.34
-0.2: 1.05 0.56 0.01 0.22 0.79 0.26
0.0: 0.37 0.19 0.00 0.09 0.29 0.08
0.2: 0.01 0.01 0.00 0.00 0.01 0.00
1.8: 0.01 0.00 0.00 0.00 0.00 0.01
2.0: 0.14 0.10 0.00 0.00 0.00 0.14
2.2: 0.16 0.12 0.00 0.00 0.00 0.16
2.4: 0.06 0.04 0.00 0.00 0.00 0.06
2.6: 0.27 0.19 0.00 0.00 0.00 0.27
2.8: 0.50 0.38 0.00 0.00 0.00 0.50
3.0: 0.61 0.47 0.00 0.00 0.00 0.61
3.2: 0.53 0.41 0.00 0.00 0.00 0.53
3.4: 0.22 0.18 0.00 0.00 0.00 0.22
3.6: 0.01 0.01 0.00 0.00 0.00 0.01
4.6: 0.02 0.00 0.00 0.00 0.01 0.01
4.8: 0.04 0.00 0.00 0.00 0.02 0.02
5.0: 0.09 0.01 0.00 0.01 0.04 0.05
5.2: 0.07 0.01 0.01 0.01 0.04 0.03
5.4: 0.13 0.01 0.03 0.01 0.06 0.06
5.6: 0.19 0.01 0.06 0.01 0.10 0.09
5.8: 0.21 0.01 0.07 0.01 0.11 0.10
6.0: 0.24 0.02 0.07 0.01 0.13 0.12
6.2: 0.28 0.01 0.09 0.01 0.14 0.14
6.4: 0.40 0.01 0.17 0.01 0.22 0.18
6.6: 0.59 0.02 0.26 0.01 0.29 0.29
6.8: 0.48 0.02 0.21 0.01 0.24 0.24
7.0: 0.50 0.01 0.23 0.01 0.24 0.26
7.2: 0.54 0.02 0.26 0.01 0.28 0.26
7.4: 0.80 0.03 0.41 0.02 0.41 0.39
7.6: 0.65 0.02 0.34 0.02 0.31 0.34
7.8: 0.58 0.02 0.30 0.02 0.29 0.29
8.0: 0.56 0.02 0.28 0.02 0.28 0.28
8.2: 0.55 0.02 0.27 0.02 0.29 0.26
8.4: 0.63 0.03 0.28 0.02 0.35 0.28
8.6: 0.53 0.03 0.19 0.02 0.29 0.24

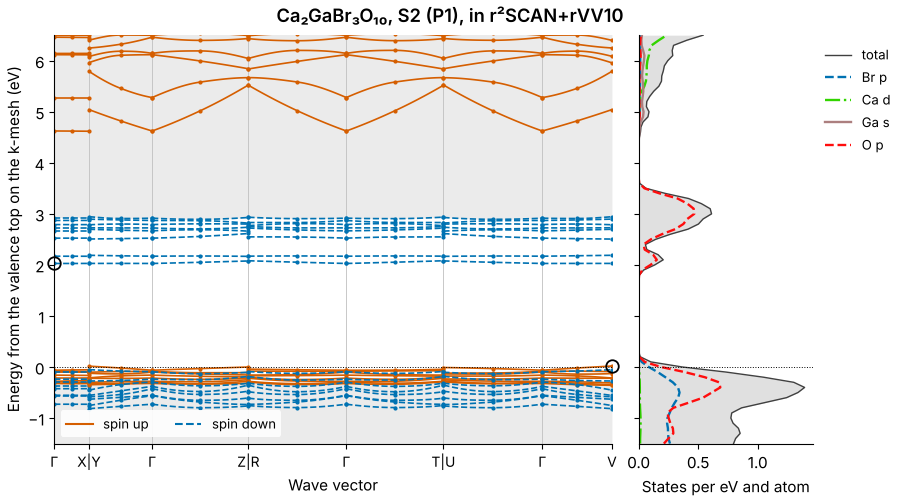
Bands and density of states of S2, in its cell of 32 atoms. The gap is 2.01 eV and indirect. The valence top lies at V with most weight on O p, and the conduction bottom at Γ with most on O p. Dots are calculated levels and lines join them in order of energy; only 16 bands round the valence top were kept for each spin, and any others lie in the grey areas. Rings mark the band edges.

S216, an ordered state, has 32 atoms in the cell that was calculated.
Relaxed:
P1; a 5.675, b 8.365, c 14.565, α 100.4, β 93.3, γ 108.0
Ca 0.459 0.742 0.610
Ca 0.029 0.013 0.565
Ca 0.530 0.636 0.382
Ca 0.661 0.379 0.598
Ga 0.203 0.295 0.449
Ga 0.594 0.047 0.440
Br 0.194 0.288 0.285
Br 0.225 0.421 0.736
Br 0.995 0.752 0.678
Br 0.705 0.111 0.709
Br 0.552 0.927 0.278
Br 0.045 0.682 0.424
O 0.384 0.975 0.910
O 0.855 0.536 0.873
O 0.154 0.611 0.078
O 0.562 0.154 0.114
O 0.221 0.268 0.994
O 0.980 0.931 0.103
O 0.718 0.556 0.210
O 0.281 0.258 0.659
O 0.746 0.225 0.081
O 0.306 0.693 0.035
O 0.460 0.862 0.874
O 0.674 0.470 0.910
O 0.489 0.582 0.723
O 0.641 0.558 0.131
O 0.071 0.231 0.925
O 0.888 0.882 0.021
O 0.357 0.140 0.483
O 0.633 0.875 0.494
O 0.894 0.226 0.492
O 0.440 0.498 0.506
Ca has 2 to 5 O at 2.24–2.70 Å; Ga has 3 O at 1.83–1.89 Å; Br has 0 to 2 O at 1.73–2.95 Å; O–O contacts of 1.21 Å.
By those neighbours, the Ca polyhedra share corners and edges with one another and form sheets; the Ga polyhedra share corners with one another and form chains; the Br polyhedra share corners with one another and form isolated groups. All the bonds between cations and anions together form isolated groups and sheets.
Volume 20.07 Å³/atom. Energy +32.7 meV/atom above DFT's lowest, where the learned potential had +27.7 above its own lowest of these.
On the final k-mesh, 5×3×2, the largest force is 0.028 eV/Å.
The gap is 1.34 eV, and the smallest direct one 1.40 eV.
The valence top lies at Z in the up spin, and is 55% O p and 41% Br p. Its inverse masses along x, y and z are 0.42, 0.35 and 0.00 per electron mass.
The conduction bottom lies at Z in the down spin, and is 96% O p. Its inverse masses along x, y and z are 0.03, 0.01 and 0.00 per electron mass.
The net moment's size is 14.00 μB for the 32 atoms, with O 0.00 to 0.90 in the atoms' spheres.
The relaxation and the bands in r²SCAN+rVV10 took 14565 s on 16 CPU cores (Intel(R) Xeon(R) Processor).

S267, an ordered state, has 32 atoms in the cell that was calculated.
Relaxed:
P1; a 6.206, b 6.259, c 17.894, α 90.0, β 90.0, γ 107.2
Ca 0.620 0.019 0.591
Ca 0.120 0.018 0.380
Ca 0.120 0.518 0.517
Ca 0.620 0.518 0.455
Ga 0.120 0.518 0.341
Ga 0.620 0.518 0.631
Br 0.121 0.019 0.545
Br 0.621 0.019 0.427
Br 0.316 0.806 0.259
Br 0.925 0.230 0.259
Br 0.426 0.230 0.713
Br 0.817 0.806 0.712
O 0.295 0.174 0.904
O 0.297 0.161 0.118
O 0.795 0.161 0.854
O 0.870 0.093 0.016
O 0.260 0.570 0.020
O 0.760 0.571 0.951
O 0.390 0.668 0.854
O 0.799 0.739 0.166
O 0.795 0.175 0.068
O 0.930 0.298 0.816
O 0.369 0.093 0.955
O 0.431 0.299 0.156
O 0.891 0.668 0.117
O 0.299 0.739 0.804
O 0.395 0.711 0.056
O 0.896 0.711 0.915
O 0.469 0.646 0.564
O 0.771 0.391 0.564
O 0.271 0.391 0.407
O 0.969 0.646 0.407
Ca has 2 or 4 O at 2.24–2.41 Å; Ga has 2 O at 1.84 Å; O–O contacts of 1.21 Å.
By those neighbours, the Ca polyhedra share corners and edges with one another and form sheets; no two Ga share an anion; no two Br share an anion. All the bonds between cations and anions together form isolated groups and sheets.
Volume 20.75 Å³/atom. Energy +33.8 meV/atom above DFT's lowest, where the learned potential had +30.2 above its own lowest of these.
On the final k-mesh, 4×4×2, the largest force is 0.022 eV/Å.
The gap is 2.69 eV, and the smallest direct one 2.94 eV.
The valence top lies at V_2 in the up spin, and is 97% O p. Its inverse masses along x, y and z are 0.02, 0.08 and 0.03 per electron mass.
The conduction bottom lies at Γ in the down spin, and is 97% O p. Its inverse masses along x, y and z are 0.06, 0.06 and 0.02 per electron mass.
The net moment's size is 16.00 μB for the 32 atoms, with O 0.00 to 0.88 in the atoms' spheres.
The relaxation and the bands in r²SCAN+rVV10 took 5384 s on 16 CPU cores (Intel(R) Xeon(R) Processor).

S3, an ordered state, has 32 atoms in the cell that was calculated.
Its relaxation, from the learned potential's structure, with the volume in Å³/atom, the pressure in GPa, the largest force in eV/Å and the energy in meV/atom above the last step's:
20.721 +0.10 0.237 +1.62
20.344 +0.34 0.252 +1.19
20.120 +0.22 0.145 +0.34
19.967 0.00 0.038 0.00
Relaxed:
P1; a 5.520, b 8.377, c 14.904, α 81.3, β 80.5, γ 70.9
Ca 0.151 0.387 0.570
Ca 0.871 0.058 0.559
Ca 0.028 0.429 0.354
Ca 0.540 0.719 0.559
Ga 0.991 0.790 0.418
Ga 0.366 0.042 0.418
Br 0.043 0.770 0.260
Br 0.635 0.370 0.653
Br 0.992 0.707 0.662
Br 0.332 0.032 0.662
Br 0.375 0.126 0.259
Br 0.523 0.421 0.404
O 0.057 0.671 0.996
O 0.221 0.295 0.844
O 0.549 0.849 0.101
O 0.858 0.463 0.187
O 0.411 0.306 0.037
O 0.495 0.741 0.857
O 0.957 0.036 0.068
O 0.830 0.000 0.833
O 0.803 0.371 0.145
O 0.482 0.747 0.069
O 0.973 0.599 0.950
O 0.011 0.355 0.817
O 0.679 0.011 0.902
O 0.082 0.078 0.999
O 0.543 0.365 0.977
O 0.440 0.653 0.812
O 0.683 0.952 0.462
O 0.112 0.217 0.470
O 0.227 0.863 0.462
O 0.921 0.596 0.470
Ca has 2 or 3 O at 2.27–2.51 Å; Ga has 3 O at 1.83–1.89 Å; O–O contacts of 1.21 Å.
By those neighbours, the Ca polyhedra share corners and edges with one another and form sheets; the Ga polyhedra share corners with one another and form chains; no two Br share an anion. All the bonds between cations and anions together form isolated groups and sheets.

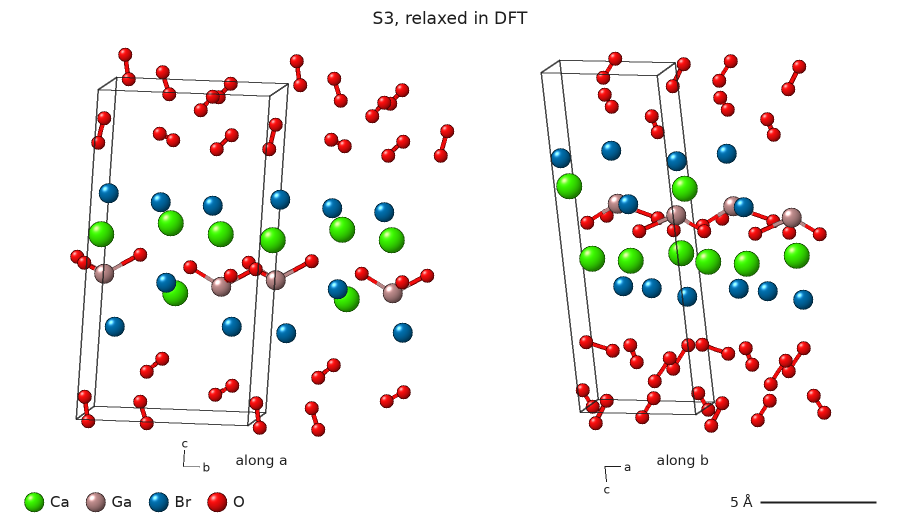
S3, relaxed in DFT, seen along a (left) and along b (right), with its conventional cell outlined. The bonds of Ca are left out.

Volume 19.97 Å³/atom. Energy +2.3 meV/atom above DFT's lowest, where the learned potential had +0.4 above its own lowest of these.
On the final k-mesh, 5×3×2, the largest force is 0.042 eV/Å.
The gap is 1.93 eV, and the smallest direct one 1.99 eV.
The valence top lies at Y in the up spin, and is 60% O p and 37% Br p. Its inverse masses along x, y and z are 0.15, 0.23 and 0.02 per electron mass.
The conduction bottom lies at Y in the down spin, and is 96% O p. Its inverse masses along x, y and z are 0.07, 0.04 and 0.00 per electron mass.
The net moment's size is 16.00 μB for the 32 atoms, with O 0.00 to 0.91 in the atoms' spheres.
The relaxation and the bands in r²SCAN+rVV10 took 10363 s on 16 CPU cores (Intel(R) Xeon(R) Processor).
The bands nearest the valence top, in eV from it, for the up spin:
Γ: -0.28 -0.27 -0.22 -0.18 -0.17 -0.14 -0.12 -0.03 4.62 5.28 6.10 6.19 6.44 6.52 6.59 6.66
X: -0.29 -0.24 -0.22 -0.18 -0.17 -0.14 -0.11 -0.03 4.61 5.28 6.11 6.19 6.44 6.53 6.59 6.66
Y: -0.30 -0.26 -0.24 -0.22 -0.16 -0.14 -0.09 0.01 5.04 5.81 5.93 6.11 6.24 6.40 6.56 6.64
Z: -0.28 -0.28 -0.24 -0.20 -0.13 -0.11 -0.08 -0.06 5.53 5.68 5.87 6.04 6.44 6.55 6.73 6.89
R: -0.29 -0.28 -0.22 -0.20 -0.18 -0.14 -0.09 0.01 5.54 5.67 5.84 6.05 6.47 6.55 6.74 6.89
T: -0.27 -0.26 -0.23 -0.19 -0.17 -0.13 -0.11 0.00 5.54 5.67 5.85 6.05 6.47 6.55 6.74 6.89
U: -0.28 -0.26 -0.23 -0.20 -0.14 -0.11 -0.09 -0.06 5.53 5.68 5.87 6.05 6.44 6.55 6.73 6.89
V: -0.30 -0.26 -0.24 -0.22 -0.17 -0.14 -0.11 0.01 5.04 5.81 5.93 6.11 6.24 6.40 6.56 6.64
0.5 of the way from Γ to X: -0.29 -0.25 -0.22 -0.18 -0.17 -0.14 -0.12 -0.03 4.62 5.28 6.11 6.19 6.44 6.53 6.59 6.66
0.5 of the way from Y to Γ: -0.30 -0.26 -0.22 -0.20 -0.17 -0.14 -0.11 -0.01 4.82 5.46 6.09 6.24 6.32 6.51 6.57 6.61
0.5 of the way from Γ to Z: -0.30 -0.29 -0.23 -0.21 -0.18 -0.12 -0.11 -0.05 5.03 5.59 6.00 6.21 6.40 6.54 6.62 6.71
0.5 of the way from R to Γ: -0.31 -0.27 -0.24 -0.22 -0.18 -0.15 -0.12 -0.02 5.02 5.59 5.99 6.21 6.43 6.55 6.60 6.68
0.5 of the way from Γ to T: -0.30 -0.27 -0.24 -0.21 -0.18 -0.15 -0.13 -0.02 5.02 5.59 5.99 6.21 6.43 6.55 6.60 6.68
0.5 of the way from U to Γ: -0.30 -0.28 -0.24 -0.21 -0.17 -0.13 -0.11 -0.05 5.03 5.59 6.00 6.21 6.40 6.54 6.62 6.71
0.5 of the way from Γ to V: -0.30 -0.27 -0.22 -0.20 -0.17 -0.14 -0.11 -0.01 4.82 5.46 6.09 6.24 6.32 6.51 6.57 6.61
The bands nearest the valence top, in eV from it, for the down spin:
Γ: -0.71 -0.54 -0.52 -0.41 -0.37 -0.28 -0.23 -0.10 1.95 2.05 2.48 2.65 2.69 2.76 2.92 2.97
X: -0.71 -0.54 -0.53 -0.41 -0.37 -0.28 -0.23 -0.10 1.95 2.05 2.48 2.65 2.69 2.76 2.92 2.97
Y: -0.79 -0.74 -0.60 -0.56 -0.54 -0.45 -0.28 -0.05 1.94 2.05 2.47 2.66 2.75 2.80 2.87 2.93
Z: -0.74 -0.71 -0.59 -0.45 -0.34 -0.31 -0.18 -0.08 1.98 2.11 2.56 2.67 2.80 2.83 2.93 2.99
R: -0.74 -0.71 -0.59 -0.45 -0.35 -0.31 -0.18 -0.08 1.97 2.11 2.60 2.69 2.74 2.85 2.91 2.99
T: -0.74 -0.71 -0.59 -0.45 -0.35 -0.31 -0.18 -0.08 1.97 2.11 2.60 2.69 2.74 2.85 2.91 2.99
U: -0.74 -0.71 -0.59 -0.45 -0.35 -0.31 -0.18 -0.08 1.98 2.11 2.56 2.67 2.80 2.83 2.93 2.99
V: -0.79 -0.75 -0.60 -0.56 -0.54 -0.45 -0.28 -0.05 1.94 2.05 2.47 2.66 2.75 2.81 2.87 2.93
0.5 of the way from Γ to X: -0.71 -0.54 -0.52 -0.41 -0.37 -0.28 -0.23 -0.10 1.95 2.05 2.48 2.65 2.69 2.76 2.92 2.97
0.5 of the way from Y to Γ: -0.74 -0.63 -0.58 -0.52 -0.46 -0.33 -0.26 -0.08 1.95 2.05 2.48 2.65 2.72 2.77 2.91 2.94
0.5 of the way from Γ to Z: -0.77 -0.67 -0.63 -0.52 -0.47 -0.35 -0.25 -0.12 1.97 2.08 2.52 2.66 2.74 2.80 2.92 2.98
0.5 of the way from R to Γ: -0.77 -0.68 -0.64 -0.53 -0.46 -0.36 -0.25 -0.13 1.96 2.08 2.50 2.67 2.75 2.83 2.93 2.95
0.5 of the way from Γ to T: -0.77 -0.68 -0.64 -0.53 -0.46 -0.36 -0.25 -0.13 1.96 2.08 2.50 2.68 2.75 2.83 2.93 2.95
0.5 of the way from U to Γ: -0.77 -0.67 -0.63 -0.52 -0.47 -0.35 -0.25 -0.12 1.97 2.08 2.52 2.66 2.74 2.80 2.92 2.98
0.5 of the way from Γ to V: -0.74 -0.63 -0.57 -0.52 -0.46 -0.33 -0.26 -0.08 1.95 2.05 2.48 2.65 2.72 2.77 2.91 2.94
The density of states per eV and atom, smeared by 0.1 eV, against the energy in eV from the valence top. An orbital's share counts only what lies in the atoms' spheres. Energies with no states are left out. Columns: total, O p, Ca d, Br p, up, down.
-8.0: 0.13 0.11 0.00 0.00 0.13 0.00
-7.8: 0.18 0.14 0.00 0.00 0.18 0.00
-7.6: 0.40 0.31 0.00 0.00 0.40 0.00
-7.4: 0.45 0.36 0.00 0.00 0.45 0.00
-7.2: 0.71 0.57 0.00 0.00 0.67 0.04
-7.0: 0.88 0.72 0.00 0.00 0.77 0.11
-6.8: 0.74 0.62 0.00 0.00 0.73 0.01
-6.6: 0.10 0.08 0.00 0.00 0.07 0.03
-6.4: 0.19 0.13 0.00 0.00 0.02 0.16
-6.2: 0.33 0.22 0.00 0.00 0.04 0.29
-6.0: 0.45 0.33 0.00 0.00 0.03 0.42
-5.8: 0.41 0.32 0.00 0.00 0.00 0.41
-5.6: 0.28 0.18 0.00 0.00 0.04 0.24
-5.4: 0.17 0.11 0.00 0.00 0.02 0.15
-5.2: 0.17 0.13 0.00 0.00 0.00 0.17
-5.0: 0.36 0.25 0.00 0.00 0.03 0.33
-4.8: 0.50 0.36 0.00 0.01 0.03 0.47
-4.6: 0.60 0.43 0.00 0.01 0.03 0.57
-4.4: 0.52 0.35 0.00 0.02 0.05 0.46
-4.2: 0.20 0.15 0.00 0.00 0.00 0.19
-4.0: 0.01 0.01 0.00 0.00 0.00 0.01
-3.6: 0.12 0.05 0.00 0.01 0.06 0.05
-3.4: 0.38 0.15 0.00 0.04 0.19 0.19
-3.2: 0.14 0.06 0.00 0.02 0.07 0.07
-3.0: 0.19 0.07 0.00 0.02 0.10 0.09
-2.8: 0.29 0.11 0.00 0.04 0.14 0.14
-2.6: 0.23 0.07 0.00 0.05 0.12 0.11
-2.4: 0.34 0.08 0.01 0.10 0.18 0.17
-2.2: 0.40 0.09 0.01 0.12 0.20 0.20
-2.0: 0.59 0.11 0.01 0.20 0.30 0.29
-1.8: 0.48 0.10 0.01 0.17 0.24 0.24
-1.6: 0.70 0.18 0.01 0.23 0.38 0.32
-1.4: 0.85 0.28 0.01 0.25 0.48 0.37
-1.2: 0.83 0.27 0.02 0.25 0.47 0.35
-1.0: 0.75 0.24 0.02 0.24 0.40 0.36
-0.8: 0.86 0.30 0.01 0.27 0.52 0.34
-0.6: 1.15 0.47 0.01 0.33 0.80 0.35
-0.4: 1.34 0.64 0.01 0.34 0.98 0.36
-0.2: 1.21 0.65 0.01 0.25 0.93 0.27
0.0: 0.39 0.20 0.00 0.09 0.30 0.09
0.2: 0.01 0.01 0.00 0.00 0.01 0.00
1.8: 0.04 0.03 0.00 0.00 0.00 0.04
2.0: 0.20 0.15 0.00 0.00 0.00 0.20
2.2: 0.07 0.05 0.00 0.00 0.00 0.07
2.4: 0.07 0.05 0.00 0.00 0.00 0.07
2.6: 0.25 0.18 0.00 0.00 0.00 0.25
2.8: 0.40 0.29 0.00 0.00 0.00 0.40
3.0: 0.58 0.44 0.00 0.00 0.00 0.58
3.2: 0.62 0.48 0.00 0.00 0.00 0.62
3.4: 0.26 0.21 0.00 0.00 0.00 0.26
3.6: 0.01 0.01 0.00 0.00 0.00 0.01
4.6: 0.02 0.00 0.00 0.00 0.01 0.01
4.8: 0.04 0.00 0.00 0.00 0.02 0.02
5.0: 0.09 0.01 0.00 0.01 0.04 0.05
5.2: 0.06 0.01 0.01 0.01 0.03 0.03
5.4: 0.12 0.01 0.02 0.01 0.06 0.06
5.6: 0.19 0.01 0.06 0.01 0.10 0.09
5.8: 0.21 0.01 0.07 0.01 0.11 0.10
6.0: 0.25 0.02 0.08 0.01 0.13 0.12
6.2: 0.26 0.01 0.09 0.01 0.13 0.13
6.4: 0.37 0.01 0.15 0.01 0.20 0.17
6.6: 0.60 0.02 0.26 0.01 0.30 0.30
6.8: 0.47 0.01 0.21 0.01 0.23 0.24
7.0: 0.49 0.01 0.22 0.01 0.24 0.25
7.2: 0.51 0.01 0.24 0.01 0.26 0.24
7.4: 0.75 0.02 0.38 0.02 0.39 0.37
7.6: 0.68 0.02 0.36 0.02 0.33 0.35
7.8: 0.59 0.02 0.30 0.02 0.31 0.28
8.0: 0.60 0.02 0.29 0.02 0.30 0.30
8.2: 0.54 0.02 0.26 0.02 0.28 0.26
8.4: 0.61 0.03 0.29 0.02 0.32 0.29
8.6: 0.53 0.03 0.19 0.02 0.30 0.23

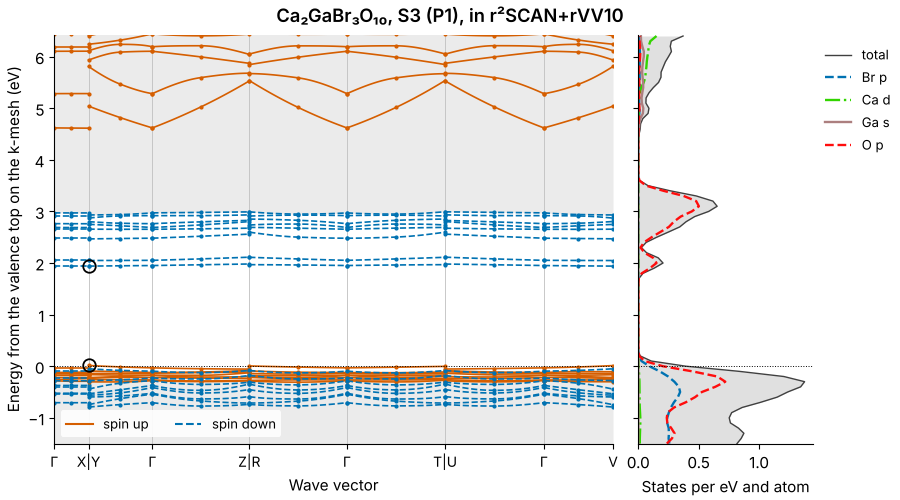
Bands and density of states of S3, in its cell of 32 atoms. The gap is 1.93 eV and between opposite spins. The valence top lies at Y with most weight on O p, and the conduction bottom at Y with most on O p. Dots are calculated levels and lines join them in order of energy; only 16 bands round the valence top were kept for each spin, and any others lie in the grey areas. Rings mark the band edges.

S36, an ordered state, has 32 atoms in the cell that was calculated.
Relaxed:
P1; a 5.510, b 8.385, c 15.344, α 80.1, β 89.9, γ 71.0
Ca 0.655 0.591 0.419
Ca 0.042 0.917 0.431
Ca 0.493 0.517 0.629
Ca 0.374 0.256 0.430
Ga 0.843 0.166 0.567
Ga 0.467 0.913 0.567
Br 0.486 0.807 0.721
Br 0.154 0.618 0.339
Br 0.852 0.284 0.331
Br 0.512 0.962 0.331
Br 0.825 0.166 0.721
Br 0.995 0.540 0.579
O 0.294 0.634 0.999
O 0.062 0.073 0.133
O 0.297 0.448 0.790
O 0.723 0.765 0.926
O 0.402 0.129 0.980
O 0.769 0.647 0.135
O 0.776 0.341 0.950
O 0.497 0.314 0.139
O 0.827 0.864 0.890
O 0.106 0.507 0.829
O 0.234 0.760 0.033
O 0.990 0.971 0.183
O 0.294 0.369 0.172
O 0.877 0.395 0.003
O 0.562 0.036 0.036
O 0.610 0.686 0.189
O 0.712 0.009 0.526
O 0.408 0.746 0.516
O 0.167 0.098 0.525
O 0.599 0.367 0.517
Ca has 2 or 3 O at 2.27–2.52 Å; Ga has 3 O at 1.83–1.89 Å; O–O contacts of 1.21 Å.
By those neighbours, the Ca polyhedra share corners and edges with one another and form sheets; the Ga polyhedra share corners with one another and form chains; no two Br share an anion. All the bonds between cations and anions together form isolated groups and sheets.
Volume 20.60 Å³/atom. Energy +4.4 meV/atom above DFT's lowest, where the learned potential had +2.1 above its own lowest of these.
On the final k-mesh, 5×3×2, the largest force is 0.027 eV/Å.
The gap is 2.04 eV, and the smallest direct one 2.08 eV.
The valence top lies at Z in the up spin, and is 59% O p and 38% Br p. Its inverse masses along x, y and z are 0.19, 0.20 and 0.01 per electron mass.
The conduction bottom lies at Z in the down spin, and is 96% O p. Its inverse masses along x, y and z are 0.10, 0.00 and 0.00 per electron mass.
The net moment's size is 16.00 μB for the 32 atoms, with O 0.00 to 0.91 in the atoms' spheres.
The relaxation and the bands in r²SCAN+rVV10 took 8864 s on 16 CPU cores (AMD EPYC).

S4, an ordered state, has 32 atoms in the cell that was calculated.
Its relaxation, from the learned potential's structure, with the volume in Å³/atom, the pressure in GPa, the largest force in eV/Å and the energy in meV/atom above the last step's:
20.591 +0.09 0.255 +1.56
20.202 +0.34 0.268 +1.05
19.978 +0.22 0.163 +0.27
19.965 -0.07 0.028 +0.03
19.900 -0.04 0.030 0.00
Relaxed:
P1; a 5.514, b 8.385, c 14.600, α 87.0, β 86.0, γ 71.1
Ca 0.857 0.957 0.069
Ca 0.804 0.638 0.863
Ca 0.573 0.625 0.080
Ca 0.189 0.297 0.068
Ga 0.809 0.260 0.927
Ga 0.433 0.008 0.927
Br 0.347 0.958 0.171
Br 0.682 0.282 0.171
Br 0.503 0.963 0.768
Br 0.046 0.622 0.165
Br 0.283 0.632 0.916
Br 0.831 0.323 0.768
O 0.429 0.295 0.533
O 0.281 0.652 0.663
O 0.099 0.301 0.328
O 0.461 0.529 0.375
O 0.790 0.505 0.558
O 0.991 0.113 0.540
O 0.912 0.532 0.491
O 0.986 0.021 0.606
O 0.469 0.852 0.479
O 0.845 0.974 0.346
O 0.572 0.900 0.538
O 0.997 0.850 0.379
O 0.268 0.191 0.364
O 0.549 0.610 0.320
O 0.377 0.287 0.615
O 0.068 0.660 0.694
O 0.094 0.087 0.971
O 0.550 0.176 0.971
O 0.661 0.821 0.979
O 0.851 0.442 0.980
Ca has 2 or 3 O at 2.27–2.52 Å; Ga has 3 O at 1.83–1.89 Å; O–O contacts of 1.21 Å.
By those neighbours, the Ca polyhedra share corners and edges with one another and form sheets; the Ga polyhedra share corners with one another and form chains; no two Br share an anion. All the bonds between cations and anions together form isolated groups and sheets.

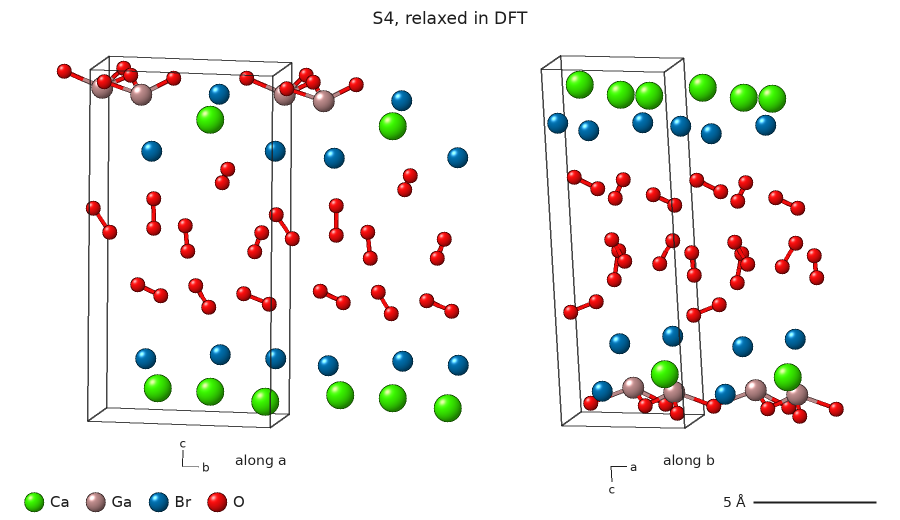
S4, relaxed in DFT, seen along a (left) and along b (right), with its conventional cell outlined. The bonds of Ca are left out.

Volume 19.90 Å³/atom. Energy +1.3 meV/atom above DFT's lowest, where the learned potential had +0.5 above its own lowest of these.
On the final k-mesh, 5×3×2, the largest force is 0.033 eV/Å.
The gap is 1.97 eV, and the smallest direct one 2.04 eV.
The valence top lies at Y in the up spin, and is 65% O p and 32% Br p. Its inverse masses along x, y and z are 0.13, 0.19 and 0.04 per electron mass.
The conduction bottom lies at Y in the down spin, and is 96% O p. Its inverse masses along x, y and z are 0.18, 0.02 and 0.00 per electron mass.
The net moment's size is 16.00 μB for the 32 atoms, with O 0.00 to 0.91 in the atoms' spheres.
The relaxation and the bands in r²SCAN+rVV10 took 6419 s on 16 CPU cores (AMD EPYC).
The bands nearest the valence top, in eV from it, for the up spin:
Γ: -0.31 -0.29 -0.24 -0.22 -0.20 -0.14 -0.06 -0.03 4.62 5.27 6.11 6.14 6.45 6.51 6.60 6.64
X: -0.31 -0.30 -0.24 -0.21 -0.18 -0.14 -0.07 -0.03 4.61 5.27 6.11 6.14 6.45 6.51 6.60 6.64
Y: -0.33 -0.29 -0.26 -0.25 -0.23 -0.13 -0.11 0.01 5.03 5.80 5.94 6.08 6.24 6.41 6.57 6.65
Z: -0.30 -0.28 -0.24 -0.21 -0.17 -0.15 -0.13 -0.03 5.52 5.67 5.84 6.05 6.41 6.50 6.72 6.86
R: -0.33 -0.27 -0.26 -0.22 -0.17 -0.15 -0.08 -0.04 5.51 5.66 5.82 6.05 6.43 6.49 6.72 6.86
T: -0.32 -0.29 -0.28 -0.21 -0.17 -0.16 -0.10 -0.01 5.51 5.66 5.82 6.05 6.43 6.49 6.72 6.85
U: -0.30 -0.28 -0.23 -0.22 -0.17 -0.17 -0.12 -0.03 5.52 5.67 5.84 6.05 6.41 6.50 6.72 6.86
V: -0.33 -0.31 -0.26 -0.25 -0.21 -0.14 -0.09 0.01 5.03 5.80 5.94 6.09 6.24 6.40 6.56 6.65
0.5 of the way from Γ to X: -0.31 -0.29 -0.24 -0.22 -0.19 -0.14 -0.07 -0.03 4.61 5.27 6.11 6.14 6.45 6.51 6.60 6.64
0.5 of the way from Y to Γ: -0.32 -0.28 -0.26 -0.24 -0.20 -0.15 -0.09 -0.01 4.81 5.45 6.10 6.20 6.31 6.50 6.58 6.60
0.5 of the way from Γ to Z: -0.33 -0.31 -0.27 -0.24 -0.20 -0.15 -0.10 -0.03 5.01 5.58 5.99 6.20 6.38 6.53 6.59 6.68
0.5 of the way from R to Γ: -0.32 -0.30 -0.27 -0.24 -0.21 -0.17 -0.07 -0.04 5.01 5.57 5.98 6.20 6.40 6.53 6.58 6.67
0.5 of the way from Γ to T: -0.33 -0.31 -0.27 -0.23 -0.21 -0.17 -0.08 -0.04 5.01 5.57 5.98 6.20 6.40 6.53 6.57 6.67
0.5 of the way from U to Γ: -0.32 -0.30 -0.28 -0.24 -0.20 -0.16 -0.10 -0.02 5.01 5.58 5.99 6.21 6.38 6.53 6.58 6.69
0.5 of the way from Γ to V: -0.32 -0.28 -0.27 -0.24 -0.20 -0.16 -0.08 -0.01 4.81 5.45 6.10 6.20 6.31 6.50 6.58 6.60
The bands nearest the valence top, in eV from it, for the down spin:
Γ: -0.74 -0.57 -0.55 -0.43 -0.39 -0.30 -0.24 -0.10 1.99 2.14 2.51 2.62 2.73 2.78 2.81 2.90
X: -0.74 -0.57 -0.56 -0.43 -0.39 -0.30 -0.24 -0.10 1.99 2.14 2.51 2.62 2.73 2.78 2.81 2.90
Y: -0.82 -0.77 -0.64 -0.59 -0.56 -0.46 -0.29 -0.06 1.98 2.16 2.53 2.59 2.68 2.79 2.84 2.92
Z: -0.76 -0.74 -0.61 -0.48 -0.35 -0.33 -0.18 -0.11 2.07 2.16 2.56 2.65 2.74 2.75 2.79 2.96
R: -0.76 -0.74 -0.63 -0.48 -0.37 -0.32 -0.19 -0.09 2.07 2.15 2.57 2.64 2.66 2.77 2.87 2.97
T: -0.76 -0.74 -0.63 -0.48 -0.37 -0.32 -0.19 -0.09 2.07 2.15 2.57 2.63 2.66 2.77 2.87 2.97
U: -0.76 -0.74 -0.61 -0.48 -0.35 -0.33 -0.18 -0.11 2.07 2.16 2.56 2.65 2.74 2.75 2.79 2.96
V: -0.82 -0.76 -0.64 -0.59 -0.56 -0.46 -0.29 -0.06 1.98 2.16 2.53 2.59 2.68 2.79 2.84 2.92
0.5 of the way from Γ to X: -0.74 -0.57 -0.55 -0.43 -0.39 -0.30 -0.24 -0.10 1.99 2.14 2.51 2.62 2.73 2.78 2.81 2.90
0.5 of the way from Y to Γ: -0.77 -0.66 -0.60 -0.54 -0.47 -0.35 -0.28 -0.08 1.98 2.15 2.52 2.61 2.71 2.77 2.85 2.91
0.5 of the way from Γ to Z: -0.80 -0.69 -0.66 -0.54 -0.49 -0.36 -0.25 -0.14 2.02 2.15 2.54 2.62 2.71 2.77 2.87 2.90
0.5 of the way from R to Γ: -0.80 -0.69 -0.65 -0.55 -0.48 -0.39 -0.27 -0.13 2.02 2.15 2.52 2.62 2.74 2.80 2.86 2.88
0.5 of the way from Γ to T: -0.80 -0.69 -0.65 -0.55 -0.48 -0.39 -0.27 -0.13 2.02 2.15 2.52 2.62 2.74 2.80 2.86 2.88
0.5 of the way from U to Γ: -0.80 -0.69 -0.66 -0.54 -0.49 -0.36 -0.25 -0.14 2.02 2.15 2.54 2.62 2.71 2.77 2.87 2.90
0.5 of the way from Γ to V: -0.77 -0.66 -0.60 -0.54 -0.47 -0.35 -0.28 -0.09 1.98 2.15 2.52 2.61 2.71 2.77 2.85 2.91
The density of states per eV and atom, smeared by 0.1 eV, against the energy in eV from the valence top. An orbital's share counts only what lies in the atoms' spheres. Energies with no states are left out. Columns: total, O p, Ca d, Br p, up, down.
-8.0: 0.25 0.20 0.00 0.00 0.25 0.00
-7.8: 0.23 0.18 0.00 0.00 0.23 0.00
-7.6: 0.41 0.32 0.00 0.00 0.41 0.00
-7.4: 0.49 0.40 0.00 0.00 0.49 0.00
-7.2: 0.63 0.51 0.00 0.00 0.61 0.02
-7.0: 1.06 0.87 0.00 0.00 0.94 0.12
-6.8: 0.54 0.45 0.00 0.00 0.52 0.02
-6.6: 0.08 0.06 0.00 0.00 0.05 0.03
-6.4: 0.26 0.18 0.00 0.00 0.02 0.23
-6.2: 0.36 0.25 0.00 0.00 0.05 0.31
-6.0: 0.37 0.27 0.00 0.00 0.02 0.35
-5.8: 0.31 0.24 0.00 0.00 0.00 0.30
-5.6: 0.34 0.23 0.00 0.00 0.05 0.30
-5.4: 0.22 0.15 0.00 0.00 0.01 0.21
-5.2: 0.23 0.17 0.00 0.00 0.00 0.22
-5.0: 0.36 0.25 0.00 0.01 0.04 0.33
-4.8: 0.46 0.33 0.00 0.00 0.03 0.43
-4.6: 0.64 0.46 0.00 0.01 0.04 0.60
-4.4: 0.50 0.34 0.00 0.01 0.05 0.45
-4.2: 0.14 0.11 0.00 0.00 0.00 0.14
-3.6: 0.15 0.06 0.00 0.02 0.08 0.07
-3.4: 0.37 0.15 0.00 0.04 0.18 0.19
-3.2: 0.12 0.05 0.00 0.02 0.06 0.07
-3.0: 0.20 0.08 0.00 0.03 0.10 0.10
-2.8: 0.29 0.11 0.00 0.04 0.14 0.14
-2.6: 0.24 0.07 0.00 0.05 0.12 0.12
-2.4: 0.36 0.08 0.01 0.10 0.18 0.17
-2.2: 0.41 0.09 0.01 0.12 0.21 0.20
-2.0: 0.59 0.11 0.01 0.21 0.30 0.29
-1.8: 0.48 0.11 0.01 0.16 0.25 0.23
-1.6: 0.72 0.18 0.01 0.24 0.40 0.33
-1.4: 0.83 0.26 0.01 0.25 0.45 0.37
-1.2: 0.83 0.29 0.02 0.25 0.48 0.36
-1.0: 0.77 0.25 0.02 0.24 0.41 0.36
-0.8: 0.92 0.33 0.01 0.28 0.57 0.34
-0.6: 1.23 0.53 0.01 0.33 0.87 0.35
-0.4: 1.33 0.65 0.01 0.32 0.99 0.34
-0.2: 1.06 0.56 0.01 0.23 0.80 0.26
0.0: 0.35 0.18 0.00 0.08 0.27 0.08
0.2: 0.01 0.01 0.00 0.00 0.01 0.00
1.8: 0.01 0.01 0.00 0.00 0.00 0.01
2.0: 0.16 0.12 0.00 0.00 0.00 0.16
2.2: 0.14 0.10 0.00 0.00 0.00 0.14
2.4: 0.07 0.05 0.00 0.00 0.00 0.07
2.6: 0.32 0.23 0.00 0.00 0.00 0.32
2.8: 0.47 0.35 0.00 0.00 0.00 0.47
3.0: 0.61 0.46 0.00 0.00 0.00 0.61
3.2: 0.49 0.38 0.00 0.00 0.00 0.49
3.4: 0.22 0.18 0.00 0.00 0.00 0.22
3.6: 0.01 0.01 0.00 0.00 0.00 0.01
4.6: 0.02 0.00 0.00 0.00 0.01 0.01
4.8: 0.04 0.00 0.00 0.00 0.02 0.02
5.0: 0.09 0.01 0.00 0.01 0.04 0.05
5.2: 0.07 0.01 0.01 0.01 0.04 0.03
5.4: 0.13 0.01 0.03 0.01 0.07 0.06
5.6: 0.19 0.01 0.06 0.01 0.10 0.09
5.8: 0.21 0.01 0.07 0.01 0.11 0.10
6.0: 0.24 0.02 0.07 0.01 0.13 0.11
6.2: 0.28 0.01 0.09 0.01 0.14 0.14
6.4: 0.41 0.01 0.17 0.01 0.22 0.19
6.6: 0.59 0.02 0.26 0.01 0.29 0.30
6.8: 0.47 0.01 0.21 0.01 0.23 0.23
7.0: 0.49 0.01 0.23 0.01 0.24 0.25
7.2: 0.53 0.02 0.26 0.01 0.28 0.25
7.4: 0.79 0.03 0.41 0.02 0.41 0.38
7.6: 0.65 0.02 0.34 0.02 0.31 0.34
7.8: 0.58 0.02 0.29 0.02 0.30 0.29
8.0: 0.58 0.02 0.27 0.02 0.29 0.28
8.2: 0.57 0.02 0.27 0.02 0.31 0.26
8.4: 0.62 0.03 0.28 0.02 0.33 0.29
8.6: 0.55 0.03 0.20 0.02 0.29 0.26

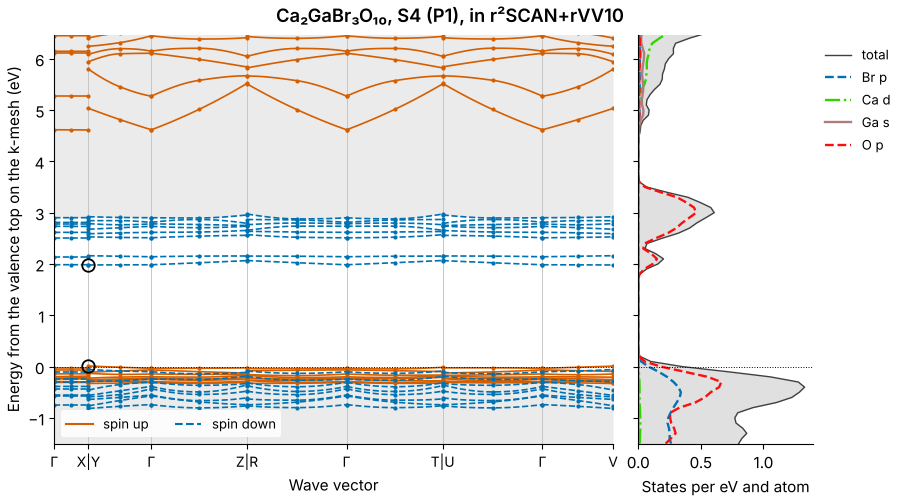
Bands and density of states of S4, in its cell of 32 atoms. The gap is 1.97 eV and between opposite spins. The valence top lies at Y with most weight on O p, and the conduction bottom at Y with most on O p. Dots are calculated levels and lines join them in order of energy; only 16 bands round the valence top were kept for each spin, and any others lie in the grey areas. Rings mark the band edges.

S5, an ordered state, has 32 atoms in the cell that was calculated.
Its relaxation, from the learned potential's structure, with the volume in Å³/atom, the pressure in GPa, the largest force in eV/Å and the energy in meV/atom above the last step's:
20.535 +0.09 0.249 +1.86
20.141 +0.35 0.278 +1.37
19.912 +0.24 0.179 +0.57
19.736 +0.03 0.064 +0.23
19.752 -0.07 0.091 +0.16
19.776 -0.15 0.150 +0.11
19.685 -0.10 0.205 +0.06
19.647 -0.03 0.086 +0.03
19.706 -0.02 0.064 0.00
19.720 -0.06 0.068 0.00
19.718 +0.11 0.010 0.00
19.864 +0.19 0.862 +0.64
19.744 -0.03 0.097 0.00
The relaxation didn't finish. Its last structure:
P1; a 5.526, b 8.397, c 14.991, α 73.9, β 82.9, γ 70.9
Ca 0.091 0.322 0.413
Ca 0.476 0.646 0.426
Ca 0.874 0.218 0.633
Ca 0.807 0.986 0.426
Ga 0.240 0.874 0.569
Ga 0.865 0.623 0.568
Br 0.182 0.851 0.730
Br 0.612 0.362 0.329
Br 0.314 0.026 0.322
Br 0.974 0.705 0.321
Br 0.850 0.495 0.729
Br 0.391 0.246 0.579
O 0.405 0.879 0.099
O 0.735 0.078 0.123
O 0.482 0.330 0.936
O 0.165 0.740 0.973
O 0.593 0.116 0.797
O 0.735 0.592 0.942
O 0.038 0.123 0.892
O 0.102 0.436 0.179
O 0.988 0.792 0.024
O 0.326 0.437 0.882
O 0.502 0.753 0.160
O 0.855 0.140 0.159
O 0.258 0.385 0.121
O 0.062 0.173 0.958
O 0.607 0.984 0.857
O 0.741 0.513 0.023
O 0.120 0.726 0.524
O 0.819 0.463 0.515
O 0.576 0.814 0.524
O 0.009 0.084 0.516
Ca has 2 or 3 O at 2.26–2.51 Å; Ga has 3 O at 1.83–1.89 Å; O–O contacts of 1.21 Å.
By those neighbours, the Ca polyhedra share corners and edges with one another and form sheets; the Ga polyhedra share corners with one another and form chains; no two Br share an anion. All the bonds between cations and anions together form isolated groups and sheets.

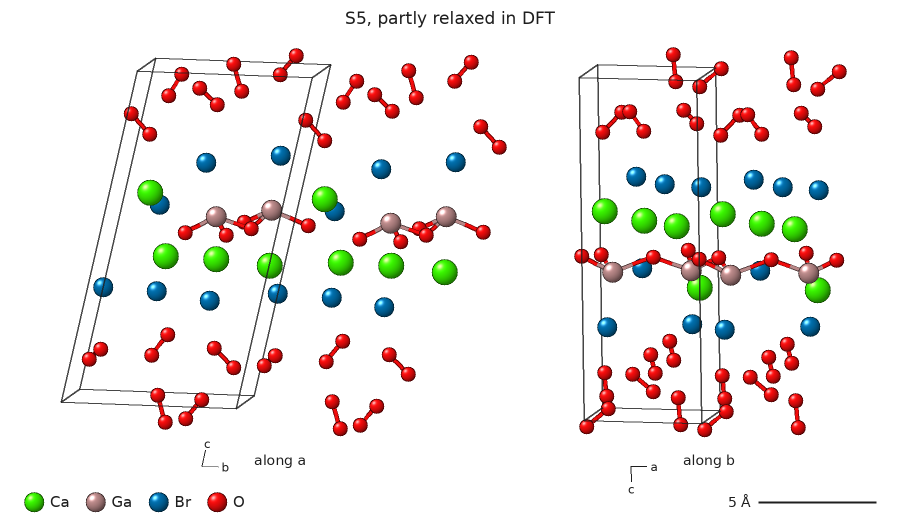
S5, partly relaxed in DFT, seen along a (left) and along b (right), with its conventional cell outlined. The bonds of Ca are left out.

Volume 19.72 Å³/atom. Energy +0.8 meV/atom above DFT's lowest, where the learned potential had +0.7 above its own lowest of these.
On the final k-mesh, 5×3×2, the largest force is 0.009 eV/Å.
The gap is 2.05 eV, and the smallest direct one 2.11 eV.
The valence top lies at Z in the up spin, and is 63% O p and 35% Br p. Its inverse masses along x, y and z are 0.19, 0.22 and 0.04 per electron mass.
The conduction bottom lies at R in the down spin, and is 96% O p. Its inverse masses along x, y and z are 0.07, 0.01 and 0.01 per electron mass.
The net moment's size is 16.00 μB for the 32 atoms, with O 0.00 to 0.91 in the atoms' spheres.
The relaxation and the bands in r²SCAN+rVV10 took 8997 s on 16 CPU cores (AMD EPYC).
The bands nearest the valence top, in eV from it, for the up spin:
Γ: -0.30 -0.29 -0.24 -0.21 -0.17 -0.12 -0.06 -0.03 4.65 5.31 6.13 6.19 6.46 6.57 6.64 6.68
X: -0.30 -0.26 -0.23 -0.23 -0.18 -0.11 -0.07 -0.03 5.57 5.72 5.89 6.10 6.46 6.60 6.74 6.90
Y: -0.29 -0.28 -0.24 -0.20 -0.19 -0.12 -0.06 -0.02 4.64 5.31 6.14 6.19 6.46 6.56 6.65 6.68
Z: -0.35 -0.29 -0.24 -0.22 -0.18 -0.18 -0.06 0.01 5.06 5.83 5.99 6.15 6.26 6.43 6.60 6.69
R: -0.30 -0.24 -0.24 -0.21 -0.15 -0.13 -0.10 -0.03 5.59 5.71 5.88 6.08 6.47 6.59 6.75 6.92
T: -0.33 -0.28 -0.26 -0.22 -0.18 -0.18 -0.05 0.01 5.06 5.83 5.99 6.16 6.25 6.43 6.60 6.69
U: -0.29 -0.25 -0.24 -0.20 -0.15 -0.13 -0.10 -0.03 5.59 5.71 5.88 6.08 6.47 6.59 6.75 6.92
V: -0.29 -0.26 -0.24 -0.22 -0.18 -0.10 -0.08 -0.03 5.57 5.72 5.89 6.10 6.47 6.60 6.74 6.90
0.5 of the way from Γ to X: -0.33 -0.29 -0.26 -0.22 -0.19 -0.15 -0.09 -0.03 5.06 5.61 6.01 6.26 6.42 6.57 6.65 6.72
0.5 of the way from Y to Γ: -0.29 -0.28 -0.24 -0.21 -0.18 -0.12 -0.06 -0.03 4.65 5.31 6.13 6.19 6.46 6.56 6.65 6.68
0.5 of the way from Γ to Z: -0.33 -0.29 -0.24 -0.21 -0.18 -0.15 -0.06 -0.01 4.84 5.49 6.13 6.25 6.34 6.54 6.61 6.65
0.5 of the way from R to Γ: -0.31 -0.28 -0.27 -0.21 -0.19 -0.16 -0.08 -0.04 5.06 5.61 6.04 6.23 6.42 6.57 6.64 6.70
0.5 of the way from Γ to T: -0.31 -0.29 -0.26 -0.21 -0.18 -0.15 -0.06 -0.01 4.84 5.49 6.13 6.25 6.34 6.54 6.61 6.65
0.5 of the way from U to Γ: -0.32 -0.28 -0.27 -0.22 -0.19 -0.16 -0.08 -0.04 5.06 5.61 6.04 6.23 6.42 6.57 6.64 6.70
0.5 of the way from Γ to V: -0.32 -0.29 -0.26 -0.21 -0.19 -0.15 -0.09 -0.03 5.06 5.61 6.01 6.26 6.42 6.57 6.66 6.72
The bands nearest the valence top, in eV from it, for the down spin:
Γ: -0.69 -0.52 -0.51 -0.39 -0.34 -0.27 -0.20 -0.07 2.09 2.21 2.52 2.59 2.67 2.70 2.85 2.94
X: -0.73 -0.70 -0.57 -0.42 -0.32 -0.28 -0.15 -0.07 2.07 2.17 2.56 2.63 2.73 2.76 2.82 2.96
Y: -0.69 -0.52 -0.51 -0.39 -0.34 -0.27 -0.20 -0.07 2.09 2.21 2.52 2.59 2.67 2.70 2.85 2.94
Z: -0.78 -0.71 -0.58 -0.54 -0.51 -0.41 -0.26 -0.02 2.09 2.21 2.52 2.62 2.67 2.73 2.81 2.92
R: -0.72 -0.69 -0.56 -0.43 -0.33 -0.29 -0.15 -0.06 2.07 2.17 2.53 2.67 2.69 2.77 2.90 2.96
T: -0.78 -0.71 -0.58 -0.53 -0.51 -0.41 -0.26 -0.02 2.09 2.21 2.53 2.62 2.67 2.73 2.81 2.92
U: -0.72 -0.69 -0.56 -0.43 -0.33 -0.29 -0.15 -0.06 2.07 2.17 2.53 2.67 2.69 2.77 2.90 2.96
V: -0.73 -0.70 -0.57 -0.42 -0.32 -0.28 -0.15 -0.07 2.07 2.17 2.56 2.64 2.73 2.76 2.82 2.96
0.5 of the way from Γ to X: -0.75 -0.64 -0.61 -0.49 -0.44 -0.34 -0.22 -0.10 2.08 2.19 2.55 2.61 2.72 2.75 2.81 2.92
0.5 of the way from Y to Γ: -0.69 -0.52 -0.51 -0.39 -0.34 -0.27 -0.20 -0.07 2.09 2.21 2.52 2.59 2.67 2.70 2.85 2.94
0.5 of the way from Γ to Z: -0.73 -0.61 -0.55 -0.49 -0.43 -0.31 -0.24 -0.05 2.09 2.21 2.52 2.61 2.66 2.72 2.84 2.92
0.5 of the way from R to Γ: -0.75 -0.65 -0.61 -0.50 -0.44 -0.33 -0.22 -0.10 2.08 2.19 2.50 2.64 2.71 2.76 2.80 2.94
0.5 of the way from Γ to T: -0.73 -0.61 -0.55 -0.49 -0.43 -0.31 -0.24 -0.05 2.09 2.21 2.52 2.62 2.66 2.72 2.84 2.92
0.5 of the way from U to Γ: -0.75 -0.65 -0.61 -0.50 -0.44 -0.33 -0.22 -0.10 2.08 2.19 2.50 2.64 2.71 2.76 2.80 2.94
0.5 of the way from Γ to V: -0.75 -0.64 -0.61 -0.49 -0.44 -0.34 -0.22 -0.10 2.08 2.19 2.55 2.61 2.72 2.75 2.81 2.92
The density of states per eV and atom, smeared by 0.1 eV, against the energy in eV from the valence top. An orbital's share counts only what lies in the atoms' spheres. Energies with no states are left out. Columns: total, O p, Ca d, Br p, up, down.
-8.0: 0.26 0.21 0.00 0.00 0.26 0.00
-7.8: 0.25 0.20 0.00 0.00 0.25 0.00
-7.6: 0.44 0.35 0.00 0.00 0.44 0.00
-7.4: 0.43 0.35 0.00 0.00 0.43 0.00
-7.2: 0.65 0.53 0.00 0.00 0.64 0.00
-7.0: 0.98 0.81 0.00 0.00 0.88 0.10
-6.8: 0.61 0.51 0.00 0.00 0.56 0.05
-6.6: 0.13 0.10 0.00 0.00 0.06 0.07
-6.4: 0.23 0.16 0.00 0.00 0.02 0.21
-6.2: 0.32 0.22 0.00 0.00 0.04 0.28
-6.0: 0.44 0.32 0.00 0.00 0.03 0.41
-5.8: 0.29 0.23 0.00 0.00 0.00 0.29
-5.6: 0.27 0.18 0.00 0.00 0.04 0.23
-5.4: 0.24 0.16 0.00 0.00 0.02 0.22
-5.2: 0.21 0.15 0.00 0.00 0.00 0.21
-5.0: 0.36 0.25 0.00 0.00 0.02 0.33
-4.8: 0.50 0.35 0.00 0.01 0.04 0.47
-4.6: 0.61 0.45 0.00 0.01 0.03 0.58
-4.4: 0.53 0.36 0.00 0.02 0.06 0.47
-4.2: 0.14 0.10 0.00 0.00 0.01 0.13
-3.6: 0.09 0.04 0.00 0.01 0.05 0.04
-3.4: 0.38 0.15 0.00 0.04 0.19 0.19
-3.2: 0.17 0.07 0.00 0.02 0.08 0.09
-3.0: 0.17 0.07 0.00 0.02 0.09 0.08
-2.8: 0.28 0.11 0.00 0.04 0.14 0.14
-2.6: 0.24 0.08 0.00 0.05 0.12 0.12
-2.4: 0.33 0.08 0.00 0.09 0.17 0.16
-2.2: 0.39 0.09 0.01 0.12 0.20 0.20
-2.0: 0.58 0.11 0.01 0.20 0.30 0.28
-1.8: 0.49 0.10 0.01 0.17 0.24 0.24
-1.6: 0.64 0.15 0.01 0.22 0.34 0.30
-1.4: 0.81 0.23 0.01 0.26 0.43 0.38
-1.2: 0.88 0.32 0.02 0.25 0.52 0.36
-1.0: 0.80 0.27 0.02 0.24 0.44 0.35
-0.8: 0.93 0.36 0.01 0.27 0.59 0.34
-0.6: 1.18 0.51 0.01 0.32 0.83 0.35
-0.4: 1.37 0.65 0.01 0.34 1.00 0.37
-0.2: 1.10 0.56 0.01 0.26 0.82 0.28
0.0: 0.42 0.19 0.00 0.11 0.31 0.11
0.2: 0.02 0.01 0.00 0.00 0.01 0.00
2.0: 0.11 0.08 0.00 0.00 0.00 0.11
2.2: 0.18 0.14 0.00 0.00 0.00 0.18
2.4: 0.08 0.06 0.00 0.00 0.00 0.08
2.6: 0.34 0.25 0.00 0.00 0.00 0.34
2.8: 0.43 0.32 0.00 0.00 0.00 0.43
3.0: 0.61 0.47 0.00 0.00 0.00 0.61
3.2: 0.55 0.43 0.00 0.00 0.00 0.55
3.4: 0.19 0.15 0.00 0.00 0.00 0.19
3.6: 0.01 0.01 0.00 0.00 0.00 0.01
4.6: 0.01 0.00 0.00 0.00 0.01 0.01
4.8: 0.03 0.00 0.00 0.00 0.02 0.01
5.0: 0.09 0.01 0.00 0.01 0.04 0.05
5.2: 0.06 0.01 0.01 0.01 0.03 0.03
5.4: 0.11 0.01 0.02 0.01 0.06 0.05
5.6: 0.19 0.01 0.06 0.01 0.09 0.09
5.8: 0.20 0.01 0.07 0.01 0.10 0.10
6.0: 0.23 0.01 0.07 0.01 0.12 0.11
6.2: 0.29 0.02 0.09 0.01 0.14 0.14
6.4: 0.35 0.01 0.14 0.01 0.19 0.16
6.6: 0.57 0.02 0.25 0.01 0.30 0.27
6.8: 0.51 0.02 0.23 0.01 0.24 0.27
7.0: 0.49 0.01 0.23 0.01 0.24 0.25
7.2: 0.52 0.02 0.25 0.01 0.27 0.25
7.4: 0.76 0.03 0.38 0.02 0.39 0.37
7.6: 0.70 0.02 0.36 0.02 0.34 0.37
7.8: 0.58 0.02 0.30 0.02 0.29 0.29
8.0: 0.60 0.02 0.29 0.02 0.31 0.30
8.2: 0.55 0.02 0.26 0.02 0.29 0.26
8.4: 0.61 0.03 0.28 0.02 0.32 0.28
8.6: 0.51 0.03 0.19 0.02 0.28 0.23

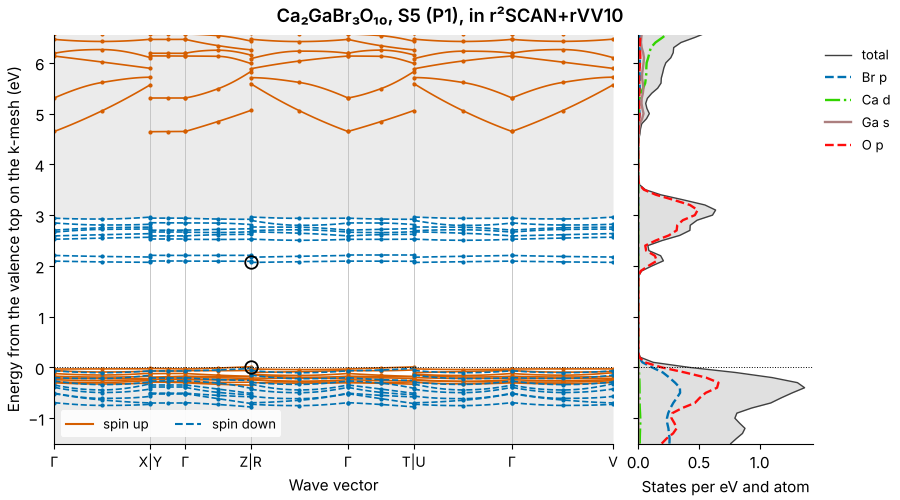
Bands and density of states of S5, in its cell of 32 atoms. The gap is 2.05 eV and indirect. The valence top lies at Z with most weight on O p, and the conduction bottom at R with most on O p. Dots are calculated levels and lines join them in order of energy; only 16 bands round the valence top were kept for each spin, and any others lie in the grey areas. Rings mark the band edges.

S6, an ordered state, has 32 atoms in the cell that was calculated.
Its relaxation, from the learned potential's structure, with the volume in Å³/atom, the pressure in GPa, the largest force in eV/Å and the energy in meV/atom above the last step's:
20.621 +0.09 0.224 +1.89
20.220 +0.35 0.253 +1.40
19.982 +0.25 0.173 +0.63
19.880 0.00 0.042 +0.31
19.862 -0.06 0.047 +0.25
19.798 -0.10 0.062 +0.22
19.796 -0.12 0.115 +0.18
19.843 -0.10 0.084 +0.12
19.928 -0.04 0.073 +0.08
19.904 -0.04 0.086 +0.05
19.743 -0.03 0.135 +0.05
19.807 -0.01 0.030 0.00
Relaxed:
P1; a 5.523, b 8.373, c 14.787, α 81.2, β 80.1, γ 71.1
Ca 0.836 0.048 0.931
Ca 0.343 0.338 0.138
Ca 0.226 0.379 0.920
Ca 0.505 0.708 0.930
Ga 0.007 0.724 0.072
Ga 0.382 0.976 0.073
Br 0.387 0.061 0.827
Br 0.045 0.735 0.828
Br 0.321 0.996 0.233
Br 0.743 0.394 0.834
Br 0.850 0.345 0.084
Br 0.989 0.641 0.233
O 0.503 0.443 0.358
O 0.753 0.019 0.448
O 0.299 0.375 0.597
O 0.823 0.157 0.623
O 0.055 0.263 0.393
O 0.777 0.520 0.524
O 0.190 0.179 0.450
O 0.898 0.598 0.469
O 0.240 0.793 0.533
O 0.582 0.742 0.685
O 0.304 0.779 0.452
O 0.675 0.833 0.628
O 0.279 0.445 0.665
O 0.012 0.084 0.662
O 0.550 0.340 0.303
O 0.752 0.965 0.377
O 0.147 0.903 0.028
O 0.691 0.814 0.028
O 0.452 0.171 0.021
O 0.263 0.550 0.021
Ca has 2 or 3 O at 2.27–2.52 Å; Ga has 3 O at 1.83–1.89 Å; O–O contacts of 1.21 Å.
By those neighbours, the Ca polyhedra share corners and edges with one another and form sheets; the Ga polyhedra share corners with one another and form chains; no two Br share an anion. All the bonds between cations and anions together form isolated groups and sheets.

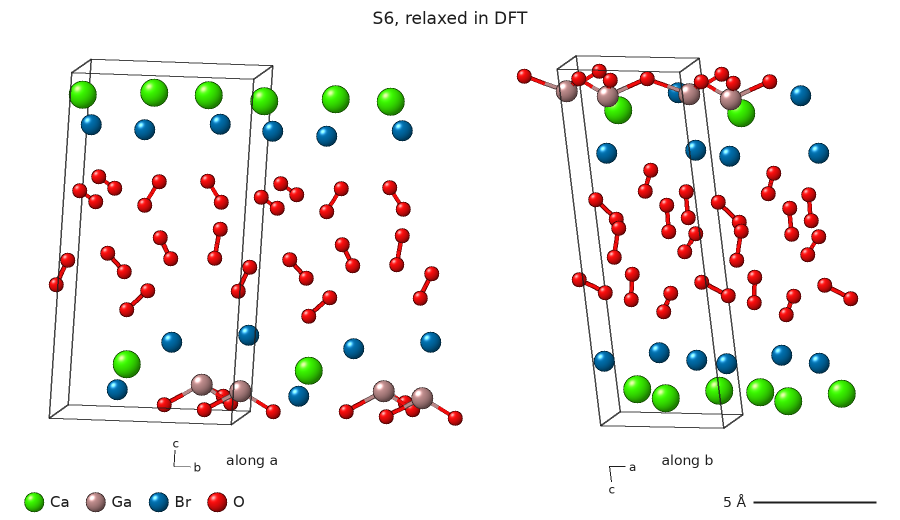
S6, relaxed in DFT, seen along a (left) and along b (right), with its conventional cell outlined. The bonds of Ca are left out.

Volume 19.81 Å³/atom. Energy +1.5 meV/atom above DFT's lowest, where the learned potential had +0.8 above its own lowest of these.
On the final k-mesh, 5×3×2, the largest force is 0.033 eV/Å.
The gap is 2.02 eV, and the smallest direct one 2.14 eV.
The valence top lies at Y in the up spin, and is 62% O p and 35% Br p. Its inverse masses along x, y and z are 0.17, 0.29 and 0.05 per electron mass.
The conduction bottom lies at R in the down spin, and is 96% O p. Its inverse masses along x, y and z are 0.08, 0.05 and 0.00 per electron mass.
The net moment's size is 16.00 μB for the 32 atoms, with O 0.00 to 0.91 in the atoms' spheres.
The relaxation and the bands in r²SCAN+rVV10 took 11194 s on 16 CPU cores (AMD EPYC).
The bands nearest the valence top, in eV from it, for the up spin:
Γ: -0.34 -0.31 -0.27 -0.25 -0.22 -0.10 -0.09 -0.07 4.62 5.28 6.09 6.18 6.41 6.49 6.57 6.66
X: -0.34 -0.31 -0.26 -0.24 -0.23 -0.10 -0.09 -0.07 4.61 5.28 6.09 6.18 6.42 6.48 6.56 6.67
Y: -0.37 -0.30 -0.27 -0.26 -0.23 -0.20 -0.12 0.02 5.03 5.80 5.96 6.10 6.21 6.39 6.51 6.63
Z: -0.34 -0.30 -0.27 -0.24 -0.20 -0.16 -0.10 -0.05 5.54 5.67 5.86 6.03 6.46 6.55 6.71 6.86
R: -0.34 -0.34 -0.27 -0.23 -0.20 -0.15 -0.12 -0.03 5.57 5.67 5.85 6.00 6.43 6.55 6.74 6.88
T: -0.35 -0.34 -0.27 -0.21 -0.20 -0.18 -0.12 -0.03 5.56 5.67 5.85 6.01 6.43 6.55 6.74 6.89
U: -0.34 -0.33 -0.26 -0.24 -0.20 -0.16 -0.10 -0.05 5.54 5.67 5.86 6.03 6.46 6.55 6.71 6.86
V: -0.36 -0.30 -0.28 -0.26 -0.24 -0.20 -0.11 0.01 5.03 5.80 5.96 6.10 6.21 6.39 6.51 6.63
0.5 of the way from Γ to X: -0.34 -0.31 -0.26 -0.24 -0.22 -0.10 -0.09 -0.07 4.61 5.28 6.09 6.18 6.42 6.48 6.56 6.66
0.5 of the way from Y to Γ: -0.34 -0.32 -0.27 -0.25 -0.24 -0.15 -0.11 -0.02 4.81 5.46 6.09 6.21 6.30 6.49 6.52 6.61
0.5 of the way from Γ to Z: -0.35 -0.34 -0.30 -0.25 -0.22 -0.16 -0.12 -0.05 5.03 5.58 5.98 6.20 6.42 6.53 6.61 6.69
0.5 of the way from R to Γ: -0.36 -0.33 -0.30 -0.28 -0.21 -0.16 -0.12 -0.05 5.03 5.59 5.99 6.16 6.38 6.55 6.61 6.66
0.5 of the way from Γ to T: -0.35 -0.33 -0.30 -0.28 -0.22 -0.16 -0.11 -0.05 5.03 5.59 5.99 6.16 6.38 6.54 6.61 6.66
0.5 of the way from U to Γ: -0.36 -0.34 -0.30 -0.26 -0.22 -0.17 -0.12 -0.06 5.03 5.58 5.98 6.20 6.42 6.53 6.61 6.69
0.5 of the way from Γ to V: -0.34 -0.32 -0.28 -0.25 -0.24 -0.15 -0.11 -0.02 4.81 5.46 6.09 6.21 6.30 6.49 6.52 6.61
The bands nearest the valence top, in eV from it, for the down spin:
Γ: -0.73 -0.56 -0.55 -0.43 -0.38 -0.30 -0.25 -0.10 2.08 2.18 2.51 2.58 2.60 2.67 2.85 2.90
X: -0.73 -0.56 -0.55 -0.43 -0.38 -0.30 -0.25 -0.10 2.08 2.18 2.51 2.58 2.60 2.67 2.85 2.90
Y: -0.81 -0.77 -0.61 -0.59 -0.56 -0.45 -0.29 -0.06 2.08 2.18 2.50 2.57 2.67 2.73 2.79 2.88
Z: -0.76 -0.73 -0.63 -0.47 -0.36 -0.32 -0.19 -0.12 2.05 2.19 2.53 2.65 2.67 2.70 2.86 2.90
R: -0.75 -0.74 -0.61 -0.47 -0.37 -0.32 -0.19 -0.10 2.04 2.18 2.54 2.64 2.70 2.73 2.79 2.92
T: -0.75 -0.74 -0.61 -0.47 -0.37 -0.32 -0.19 -0.10 2.03 2.19 2.54 2.64 2.70 2.72 2.79 2.92
U: -0.76 -0.73 -0.63 -0.47 -0.36 -0.32 -0.19 -0.11 2.05 2.19 2.53 2.65 2.67 2.70 2.85 2.90
V: -0.81 -0.77 -0.61 -0.59 -0.56 -0.45 -0.29 -0.06 2.08 2.18 2.50 2.56 2.67 2.73 2.79 2.88
0.5 of the way from Γ to X: -0.73 -0.56 -0.55 -0.43 -0.38 -0.30 -0.25 -0.10 2.08 2.18 2.51 2.58 2.60 2.67 2.85 2.90
0.5 of the way from Y to Γ: -0.77 -0.65 -0.59 -0.53 -0.48 -0.35 -0.28 -0.09 2.08 2.18 2.50 2.58 2.63 2.68 2.83 2.89
0.5 of the way from Γ to Z: -0.79 -0.68 -0.65 -0.54 -0.48 -0.37 -0.26 -0.14 2.06 2.19 2.50 2.61 2.66 2.75 2.78 2.91
0.5 of the way from R to Γ: -0.79 -0.69 -0.67 -0.54 -0.49 -0.38 -0.27 -0.14 2.06 2.19 2.53 2.59 2.67 2.72 2.80 2.91
0.5 of the way from Γ to T: -0.79 -0.69 -0.67 -0.54 -0.49 -0.38 -0.27 -0.14 2.06 2.19 2.53 2.59 2.67 2.72 2.81 2.91
0.5 of the way from U to Γ: -0.79 -0.68 -0.65 -0.54 -0.48 -0.37 -0.26 -0.14 2.06 2.19 2.50 2.61 2.66 2.75 2.77 2.91
0.5 of the way from Γ to V: -0.77 -0.65 -0.59 -0.53 -0.48 -0.35 -0.28 -0.09 2.08 2.18 2.50 2.58 2.63 2.68 2.83 2.89
The density of states per eV and atom, smeared by 0.1 eV, against the energy in eV from the valence top. An orbital's share counts only what lies in the atoms' spheres. Energies with no states are left out. Columns: total, O p, Ca d, Br p, up, down.
-8.0: 0.27 0.22 0.00 0.00 0.27 0.00
-7.8: 0.28 0.22 0.00 0.00 0.28 0.00
-7.6: 0.40 0.32 0.00 0.00 0.40 0.00
-7.4: 0.46 0.37 0.00 0.00 0.46 0.00
-7.2: 0.70 0.57 0.00 0.00 0.70 0.00
-7.0: 0.98 0.81 0.00 0.00 0.90 0.09
-6.8: 0.53 0.44 0.00 0.00 0.46 0.07
-6.6: 0.14 0.11 0.00 0.00 0.03 0.10
-6.4: 0.23 0.16 0.00 0.00 0.02 0.20
-6.2: 0.33 0.22 0.00 0.00 0.05 0.29
-6.0: 0.41 0.30 0.00 0.00 0.02 0.39
-5.8: 0.30 0.23 0.00 0.00 0.00 0.29
-5.6: 0.32 0.21 0.00 0.00 0.04 0.28
-5.4: 0.20 0.14 0.00 0.00 0.01 0.19
-5.2: 0.22 0.16 0.00 0.00 0.00 0.22
-5.0: 0.37 0.26 0.00 0.01 0.04 0.34
-4.8: 0.46 0.33 0.00 0.00 0.03 0.44
-4.6: 0.68 0.50 0.00 0.01 0.04 0.64
-4.4: 0.49 0.33 0.00 0.01 0.05 0.44
-4.2: 0.08 0.06 0.00 0.00 0.00 0.08
-3.6: 0.15 0.06 0.00 0.02 0.08 0.07
-3.4: 0.37 0.15 0.00 0.04 0.18 0.19
-3.2: 0.13 0.05 0.00 0.02 0.06 0.07
-3.0: 0.20 0.08 0.00 0.03 0.10 0.10
-2.8: 0.28 0.11 0.00 0.04 0.14 0.14
-2.6: 0.23 0.07 0.00 0.05 0.12 0.11
-2.4: 0.36 0.08 0.01 0.10 0.18 0.17
-2.2: 0.40 0.10 0.01 0.12 0.21 0.20
-2.0: 0.59 0.11 0.01 0.21 0.30 0.29
-1.8: 0.48 0.10 0.01 0.17 0.24 0.24
-1.6: 0.69 0.16 0.01 0.24 0.36 0.33
-1.4: 0.81 0.24 0.01 0.26 0.44 0.37
-1.2: 0.88 0.32 0.02 0.24 0.52 0.36
-1.0: 0.82 0.29 0.02 0.24 0.46 0.35
-0.8: 0.98 0.39 0.01 0.27 0.64 0.34
-0.6: 1.19 0.50 0.01 0.34 0.84 0.36
-0.4: 1.38 0.67 0.01 0.33 1.03 0.35
-0.2: 0.99 0.50 0.01 0.23 0.73 0.26
0.0: 0.31 0.15 0.00 0.08 0.24 0.07
0.2: 0.01 0.01 0.00 0.00 0.01 0.00
2.0: 0.13 0.09 0.00 0.00 0.00 0.13
2.2: 0.17 0.13 0.00 0.00 0.00 0.17
2.4: 0.10 0.07 0.00 0.00 0.00 0.10
2.6: 0.38 0.28 0.00 0.00 0.00 0.38
2.8: 0.43 0.32 0.00 0.00 0.00 0.43
3.0: 0.65 0.49 0.00 0.00 0.00 0.65
3.2: 0.49 0.38 0.00 0.00 0.00 0.49
3.4: 0.15 0.11 0.00 0.00 0.00 0.15
4.6: 0.02 0.00 0.00 0.00 0.01 0.01
4.8: 0.04 0.00 0.00 0.00 0.02 0.02
5.0: 0.09 0.01 0.00 0.01 0.04 0.05
5.2: 0.06 0.01 0.01 0.01 0.03 0.03
5.4: 0.12 0.01 0.03 0.01 0.07 0.06
5.6: 0.19 0.01 0.06 0.01 0.10 0.10
5.8: 0.21 0.01 0.07 0.01 0.11 0.10
6.0: 0.26 0.02 0.08 0.01 0.13 0.12
6.2: 0.27 0.01 0.09 0.01 0.14 0.14
6.4: 0.40 0.01 0.16 0.01 0.22 0.18
6.6: 0.58 0.02 0.26 0.01 0.29 0.29
6.8: 0.50 0.02 0.23 0.01 0.25 0.26
7.0: 0.49 0.01 0.23 0.01 0.24 0.25
7.2: 0.56 0.02 0.27 0.01 0.29 0.27
7.4: 0.79 0.03 0.40 0.02 0.40 0.39
7.6: 0.65 0.02 0.34 0.02 0.31 0.34
7.8: 0.58 0.02 0.29 0.02 0.30 0.29
8.0: 0.59 0.02 0.28 0.02 0.30 0.29
8.2: 0.57 0.02 0.26 0.02 0.31 0.26
8.4: 0.59 0.03 0.27 0.02 0.32 0.27

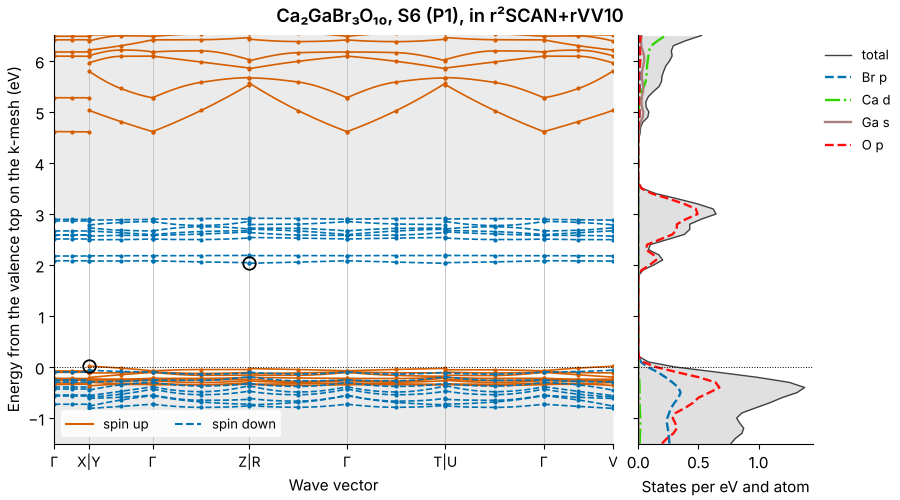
Bands and density of states of S6, in its cell of 32 atoms. The gap is 2.02 eV and indirect. The valence top lies at Y with most weight on O p, and the conduction bottom at R with most on O p. Dots are calculated levels and lines join them in order of energy; only 16 bands round the valence top were kept for each spin, and any others lie in the grey areas. Rings mark the band edges.

S64, an ordered state, has 32 atoms in the cell that was calculated.
Relaxed:
P1; a 4.021, b 7.429, c 21.730, α 82.5, β 87.1, γ 89.7
Ca 0.661 0.197 0.154
Ca 0.242 0.321 0.864
Ca 0.737 0.731 0.873
Ca 0.163 0.787 0.146
Ga 0.207 0.634 0.986
Ga 0.693 0.882 0.032
Br 0.647 0.535 0.204
Br 0.251 0.981 0.814
Br 0.763 0.477 0.783
Br 0.141 0.042 0.236
Br 0.717 0.154 0.952
Br 0.185 0.361 0.066
O 0.334 0.439 0.459
O 0.626 0.246 0.348
O 0.087 0.621 0.330
O 0.417 0.950 0.455
O 0.849 0.134 0.530
O 0.999 0.725 0.557
O 0.752 0.891 0.680
O 0.279 0.269 0.679
O 0.867 0.235 0.379
O 0.546 0.510 0.485
O 0.262 0.875 0.420
O 0.820 0.663 0.352
O 0.020 0.586 0.592
O 0.087 0.149 0.560
O 0.531 0.301 0.646
O 0.497 0.854 0.657
O 0.708 0.691 0.983
O 0.672 0.938 0.112
O 0.193 0.825 0.036
O 0.229 0.579 0.907
Ca has 1 or 3 O at 2.24–2.38 Å; Ga has 4 O at 1.82–2.06 Å; O–O contacts of 1.21 Å.
By those neighbours, the Ca polyhedra share corners with one another and form chains; the Ga polyhedra share corners and edges with one another and form chains; no two Br share an anion. All the bonds between cations and anions together form isolated groups and chains.
Volume 20.09 Å³/atom. Energy +12.6 meV/atom above DFT's lowest, where the learned potential had +8.6 above its own lowest of these.
On the final k-mesh, 6×3×1, the largest force is 0.032 eV/Å.
The gap is 2.54 eV, and the smallest direct one 3.19 eV.
The valence top lies at Y in the up spin, and is 98% O p. Its inverse masses along x, y and z are 0.13, 0.00 and 0.00 per electron mass.
The conduction bottom lies at Γ in the down spin, and is 97% O p. Its inverse masses along x, y and z are 0.36, 0.08 and 0.00 per electron mass.
The net moment's size is 16.00 μB for the 32 atoms, with O 0.00 to 0.87 in the atoms' spheres.
The relaxation and the bands in r²SCAN+rVV10 took 5010 s on 16 CPU cores (Intel(R) Xeon(R) Processor).

S69, an ordered state, has 32 atoms in the cell that was calculated.
Relaxed:
P1; a 4.023, b 7.338, c 22.630, α 81.1, β 87.6, γ 89.9
Ca 0.603 0.524 0.857
Ca 0.038 0.406 0.140
Ca 0.540 0.829 0.130
Ca 0.102 0.103 0.867
Ga 0.066 0.820 0.020
Ga 0.575 0.108 0.976
Br 0.618 0.907 0.808
Br 0.024 0.023 0.190
Br 0.520 0.499 0.217
Br 0.121 0.434 0.780
Br 0.558 0.310 0.055
Br 0.083 0.613 0.943
O 0.104 0.472 0.546
O 0.869 0.915 0.557
O 0.196 0.869 0.678
O 0.644 0.540 0.647
O 0.654 0.713 0.453
O 0.932 0.137 0.422
O 0.979 0.594 0.336
O 0.487 0.931 0.324
O 0.679 0.037 0.566
O 0.230 0.355 0.520
O 0.605 0.375 0.651
O 0.144 0.032 0.675
O 0.723 0.249 0.430
O 0.426 0.816 0.460
O 0.476 0.097 0.319
O 0.199 0.548 0.370
O 0.565 0.872 0.023
O 0.594 0.227 0.899
O 0.077 0.055 0.973
O 0.048 0.703 0.098
Ca has 1 or 3 O at 2.24–2.39 Å; Ga has 4 O at 1.82–2.05 Å; O–O contacts of 1.21 Å.
By those neighbours, the Ca polyhedra share corners with one another and form chains; the Ga polyhedra share corners and edges with one another and form chains; no two Br share an anion. All the bonds between cations and anions together form isolated groups and chains.
Volume 20.61 Å³/atom. Energy +14.2 meV/atom above DFT's lowest, where the learned potential had +9.7 above its own lowest of these.
On the final k-mesh, 6×3×1, the largest force is 0.034 eV/Å.
The gap is 2.64 eV, and the smallest direct one 3.38 eV.
The valence top lies at Y in the up spin, and is 98% O p. Its inverse masses along x, y and z are 0.10, 0.08 and 0.00 per electron mass.
The conduction bottom lies at X in the down spin, and is 98% O p. Its inverse masses along x, y and z are 0.50, 0.19 and 0.00 per electron mass.
The net moment's size is 16.00 μB for the 32 atoms, with O 0.00 to 0.88 in the atoms' spheres.
The relaxation and the bands in r²SCAN+rVV10 took 8067 s on 16 CPU cores (AMD EPYC).

S7, an ordered state, has 32 atoms in the cell that was calculated.
Its relaxation, from the learned potential's structure, with the volume in Å³/atom, the pressure in GPa, the largest force in eV/Å and the energy in meV/atom above the last step's:
20.859 +0.10 0.251 +1.57
20.447 +0.36 0.287 +1.11
20.205 +0.26 0.180 +0.38
20.062 -0.01 0.038 0.00
Relaxed:
P1; a 5.517, b 8.372, c 14.790, α 84.5, β 85.6, γ 70.9
Ca 0.515 0.212 0.916
Ca 0.128 0.881 0.928
Ca 0.798 0.540 0.928
Ca 0.684 0.182 0.130
Ga 0.331 0.564 0.068
Ga 0.705 0.818 0.068
Br 0.011 0.226 0.832
Br 0.682 0.849 0.226
Br 0.655 0.885 0.825
Br 0.317 0.563 0.826
Br 0.178 0.187 0.078
Br 0.354 0.487 0.226
O 0.921 0.168 0.292
O 0.257 0.858 0.417
O 0.648 0.303 0.632
O 0.159 0.936 0.678
O 0.693 0.897 0.494
O 0.172 0.200 0.519
O 0.770 0.968 0.547
O 0.285 0.251 0.456
O 0.663 0.515 0.466
O 0.922 0.583 0.644
O 0.777 0.550 0.398
O 0.086 0.558 0.583
O 0.510 0.240 0.679
O 0.317 0.835 0.633
O 0.821 0.184 0.367
O 0.168 0.768 0.380
O 0.460 0.741 0.025
O 0.004 0.653 0.025
O 0.765 0.009 0.015
O 0.575 0.388 0.016
Ca has 2 or 3 O at 2.26–2.52 Å; Ga has 3 O at 1.83–1.89 Å; O–O contacts of 1.21 Å.
By those neighbours, the Ca polyhedra share corners and edges with one another and form sheets; the Ga polyhedra share corners with one another and form chains; no two Br share an anion. All the bonds between cations and anions together form isolated groups and sheets.

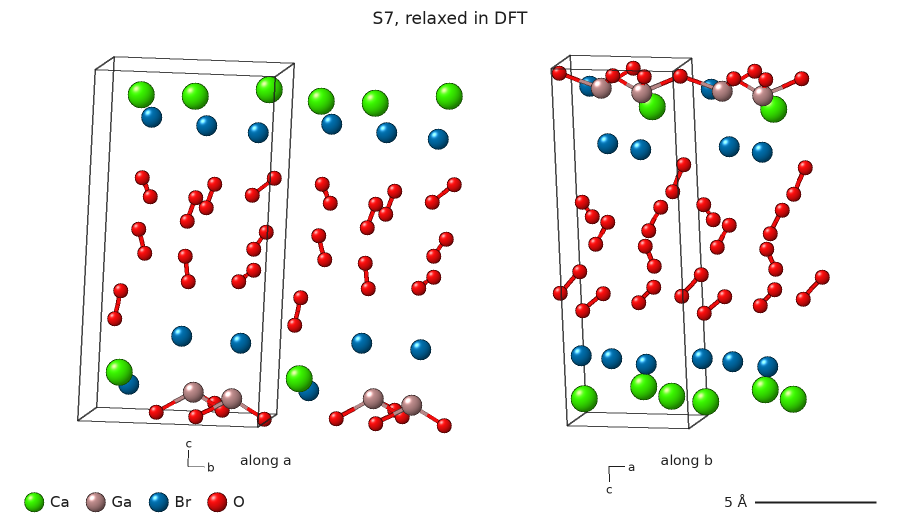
S7, relaxed in DFT, seen along a (left) and along b (right), with its conventional cell outlined. The bonds of Ca are left out.

Volume 20.06 Å³/atom. Energy +2.4 meV/atom above DFT's lowest, where the learned potential had +0.8 above its own lowest of these.
On the final k-mesh, 5×3×2, the largest force is 0.040 eV/Å.
The gap is 1.93 eV, and the smallest direct one 1.96 eV.
The valence top lies at Z in the up spin, and is 55% O p and 42% Br p. Its inverse masses along x, y and z are 0.20, 0.23 and 0.07 per electron mass.
The conduction bottom lies at Z in the down spin, and is 96% O p. Its inverse masses along x, y and z are 0.04, 0.02 and 0.00 per electron mass.
The net moment's size is 16.00 μB for the 32 atoms, with O 0.00 to 0.91 in the atoms' spheres.
The relaxation and the bands in r²SCAN+rVV10 took 6241 s on 16 CPU cores (AMD EPYC).
The bands nearest the valence top, in eV from it, for the up spin:
Γ: -0.27 -0.25 -0.22 -0.20 -0.15 -0.11 -0.08 -0.01 4.60 5.31 6.14 6.19 6.49 6.55 6.63 6.68
X: -0.25 -0.23 -0.23 -0.17 -0.11 -0.10 -0.10 -0.03 5.52 5.68 5.87 6.08 6.46 6.55 6.77 6.91
Y: -0.26 -0.25 -0.24 -0.20 -0.14 -0.12 -0.08 -0.01 4.60 5.31 6.14 6.19 6.49 6.55 6.63 6.68
Z: -0.28 -0.27 -0.24 -0.19 -0.18 -0.13 -0.07 0.01 5.04 5.84 5.91 6.13 6.31 6.41 6.58 6.68
R: -0.27 -0.25 -0.21 -0.18 -0.13 -0.11 -0.08 -0.01 5.52 5.68 5.85 6.07 6.50 6.55 6.76 6.91
T: -0.29 -0.27 -0.22 -0.20 -0.18 -0.12 -0.07 0.01 5.04 5.84 5.91 6.13 6.31 6.41 6.58 6.67
U: -0.27 -0.24 -0.22 -0.16 -0.14 -0.10 -0.08 -0.02 5.52 5.68 5.85 6.07 6.50 6.55 6.76 6.91
V: -0.27 -0.24 -0.22 -0.19 -0.12 -0.10 -0.08 -0.03 5.53 5.68 5.87 6.08 6.46 6.55 6.76 6.91
0.5 of the way from Γ to X: -0.28 -0.25 -0.23 -0.20 -0.15 -0.11 -0.10 -0.05 5.01 5.62 6.01 6.25 6.41 6.56 6.64 6.74
0.5 of the way from Y to Γ: -0.27 -0.25 -0.23 -0.20 -0.14 -0.11 -0.08 -0.01 4.60 5.31 6.14 6.19 6.49 6.55 6.63 6.68
0.5 of the way from Γ to Z: -0.29 -0.26 -0.23 -0.20 -0.17 -0.11 -0.07 -0.01 4.81 5.49 6.12 6.24 6.35 6.55 6.58 6.64
0.5 of the way from R to Γ: -0.30 -0.27 -0.22 -0.20 -0.17 -0.12 -0.08 -0.04 5.00 5.61 6.01 6.24 6.44 6.56 6.62 6.73
0.5 of the way from Γ to T: -0.28 -0.26 -0.23 -0.20 -0.17 -0.11 -0.07 -0.01 4.80 5.49 6.12 6.24 6.35 6.55 6.58 6.64
0.5 of the way from U to Γ: -0.30 -0.26 -0.22 -0.19 -0.17 -0.12 -0.08 -0.05 5.00 5.61 6.01 6.24 6.44 6.56 6.62 6.73
0.5 of the way from Γ to V: -0.28 -0.25 -0.22 -0.19 -0.15 -0.12 -0.10 -0.04 5.01 5.62 6.01 6.25 6.41 6.56 6.64 6.74
The bands nearest the valence top, in eV from it, for the down spin:
Γ: -0.71 -0.52 -0.51 -0.39 -0.34 -0.26 -0.20 -0.05 1.95 2.10 2.53 2.58 2.71 2.87 2.90 2.96
X: -0.74 -0.71 -0.57 -0.44 -0.32 -0.28 -0.15 -0.06 1.96 2.11 2.61 2.74 2.75 2.83 2.95 2.96
Y: -0.71 -0.52 -0.51 -0.39 -0.34 -0.26 -0.20 -0.06 1.95 2.10 2.52 2.58 2.71 2.87 2.90 2.96
Z: -0.77 -0.72 -0.59 -0.53 -0.51 -0.41 -0.26 -0.02 1.95 2.10 2.44 2.62 2.80 2.86 2.90 2.94
R: -0.74 -0.71 -0.57 -0.44 -0.33 -0.27 -0.16 -0.05 1.96 2.12 2.61 2.66 2.77 2.90 2.91 3.01
T: -0.77 -0.72 -0.59 -0.53 -0.51 -0.41 -0.26 -0.02 1.95 2.10 2.45 2.62 2.80 2.87 2.90 2.94
U: -0.74 -0.71 -0.57 -0.44 -0.33 -0.27 -0.16 -0.05 1.96 2.12 2.61 2.66 2.77 2.90 2.91 3.01
V: -0.74 -0.71 -0.57 -0.44 -0.32 -0.28 -0.15 -0.06 1.96 2.11 2.61 2.74 2.75 2.83 2.94 2.96
0.5 of the way from Γ to X: -0.76 -0.64 -0.61 -0.49 -0.45 -0.33 -0.21 -0.10 1.95 2.11 2.57 2.64 2.75 2.84 2.89 2.99
0.5 of the way from Y to Γ: -0.71 -0.52 -0.51 -0.39 -0.34 -0.26 -0.20 -0.05 1.95 2.10 2.52 2.58 2.71 2.87 2.90 2.96
0.5 of the way from Γ to Z: -0.73 -0.63 -0.55 -0.49 -0.42 -0.31 -0.24 -0.04 1.95 2.10 2.47 2.62 2.75 2.87 2.89 2.96
0.5 of the way from R to Γ: -0.76 -0.65 -0.62 -0.50 -0.44 -0.34 -0.22 -0.10 1.95 2.11 2.52 2.65 2.79 2.87 2.92 2.97
0.5 of the way from Γ to T: -0.73 -0.63 -0.55 -0.49 -0.42 -0.31 -0.24 -0.04 1.95 2.10 2.47 2.62 2.75 2.87 2.89 2.96
0.5 of the way from U to Γ: -0.76 -0.65 -0.62 -0.50 -0.44 -0.34 -0.22 -0.10 1.95 2.11 2.52 2.65 2.79 2.87 2.92 2.97
0.5 of the way from Γ to V: -0.77 -0.64 -0.61 -0.49 -0.45 -0.33 -0.21 -0.10 1.95 2.11 2.57 2.64 2.75 2.84 2.89 2.99
The density of states per eV and atom, smeared by 0.1 eV, against the energy in eV from the valence top. An orbital's share counts only what lies in the atoms' spheres. Energies with no states are left out. Columns: total, O p, Ca d, Br p, up, down.
-8.0: 0.11 0.09 0.00 0.00 0.11 0.00
-7.8: 0.14 0.11 0.00 0.00 0.14 0.00
-7.6: 0.38 0.30 0.00 0.00 0.38 0.00
-7.4: 0.48 0.38 0.00 0.00 0.48 0.00
-7.2: 0.69 0.56 0.00 0.00 0.66 0.03
-7.0: 0.94 0.77 0.00 0.00 0.82 0.12
-6.8: 0.73 0.61 0.00 0.00 0.72 0.01
-6.6: 0.10 0.08 0.00 0.00 0.08 0.02
-6.4: 0.19 0.13 0.00 0.00 0.02 0.17
-6.2: 0.31 0.21 0.00 0.00 0.04 0.26
-6.0: 0.42 0.30 0.00 0.00 0.03 0.39
-5.8: 0.50 0.39 0.00 0.00 0.00 0.50
-5.6: 0.23 0.15 0.00 0.00 0.04 0.19
-5.4: 0.14 0.08 0.00 0.00 0.02 0.11
-5.2: 0.18 0.14 0.00 0.00 0.00 0.18
-5.0: 0.39 0.27 0.00 0.00 0.03 0.36
-4.8: 0.50 0.35 0.00 0.01 0.03 0.46
-4.6: 0.57 0.41 0.00 0.01 0.03 0.54
-4.4: 0.55 0.38 0.00 0.02 0.06 0.50
-4.2: 0.21 0.16 0.00 0.00 0.01 0.21
-4.0: 0.01 0.01 0.00 0.00 0.00 0.01
-3.6: 0.10 0.04 0.00 0.01 0.05 0.05
-3.4: 0.38 0.15 0.00 0.04 0.19 0.19
-3.2: 0.16 0.06 0.00 0.02 0.08 0.08
-3.0: 0.17 0.07 0.00 0.02 0.09 0.09
-2.8: 0.28 0.11 0.00 0.04 0.14 0.14
-2.6: 0.23 0.08 0.00 0.05 0.12 0.12
-2.4: 0.32 0.08 0.00 0.09 0.16 0.16
-2.2: 0.39 0.09 0.01 0.11 0.19 0.19
-2.0: 0.57 0.11 0.01 0.19 0.29 0.28
-1.8: 0.50 0.10 0.01 0.17 0.25 0.25
-1.6: 0.68 0.17 0.01 0.23 0.37 0.31
-1.4: 0.89 0.30 0.01 0.26 0.52 0.37
-1.2: 0.81 0.26 0.02 0.25 0.45 0.36
-1.0: 0.75 0.23 0.02 0.24 0.39 0.36
-0.8: 0.87 0.29 0.01 0.28 0.52 0.35
-0.6: 1.09 0.45 0.01 0.31 0.76 0.34
-0.4: 1.33 0.64 0.01 0.32 0.97 0.36
-0.2: 1.24 0.66 0.01 0.26 0.96 0.28
0.0: 0.48 0.23 0.00 0.12 0.36 0.12
0.2: 0.02 0.01 0.00 0.00 0.01 0.00
1.8: 0.04 0.03 0.00 0.00 0.00 0.04
2.0: 0.18 0.14 0.00 0.00 0.00 0.18
2.2: 0.09 0.07 0.00 0.00 0.00 0.09
2.4: 0.06 0.04 0.00 0.00 0.00 0.06
2.6: 0.24 0.17 0.00 0.00 0.00 0.24
2.8: 0.38 0.28 0.00 0.00 0.00 0.38
3.0: 0.59 0.45 0.00 0.00 0.00 0.59
3.2: 0.62 0.48 0.00 0.00 0.00 0.62
3.4: 0.28 0.22 0.00 0.00 0.00 0.28
3.6: 0.01 0.01 0.00 0.00 0.00 0.01
4.6: 0.02 0.00 0.00 0.00 0.01 0.01
4.8: 0.04 0.00 0.00 0.00 0.02 0.02
5.0: 0.08 0.01 0.00 0.01 0.04 0.04
5.2: 0.06 0.01 0.01 0.01 0.03 0.03
5.4: 0.12 0.01 0.02 0.01 0.06 0.06
5.6: 0.18 0.01 0.06 0.01 0.09 0.09
5.8: 0.21 0.01 0.07 0.01 0.11 0.10
6.0: 0.23 0.01 0.07 0.01 0.12 0.11
6.2: 0.27 0.01 0.09 0.01 0.13 0.14
6.4: 0.35 0.01 0.14 0.01 0.19 0.16
6.6: 0.58 0.02 0.25 0.02 0.30 0.28
6.8: 0.46 0.01 0.20 0.01 0.22 0.24
7.0: 0.50 0.01 0.22 0.01 0.25 0.25
7.2: 0.51 0.01 0.24 0.01 0.26 0.25
7.4: 0.72 0.02 0.37 0.02 0.37 0.35
7.6: 0.70 0.02 0.36 0.02 0.34 0.36
7.8: 0.59 0.02 0.30 0.02 0.30 0.28
8.0: 0.60 0.02 0.30 0.02 0.30 0.30
8.2: 0.54 0.02 0.26 0.02 0.29 0.25
8.4: 0.62 0.03 0.29 0.02 0.32 0.29
8.6: 0.56 0.03 0.21 0.02 0.30 0.26

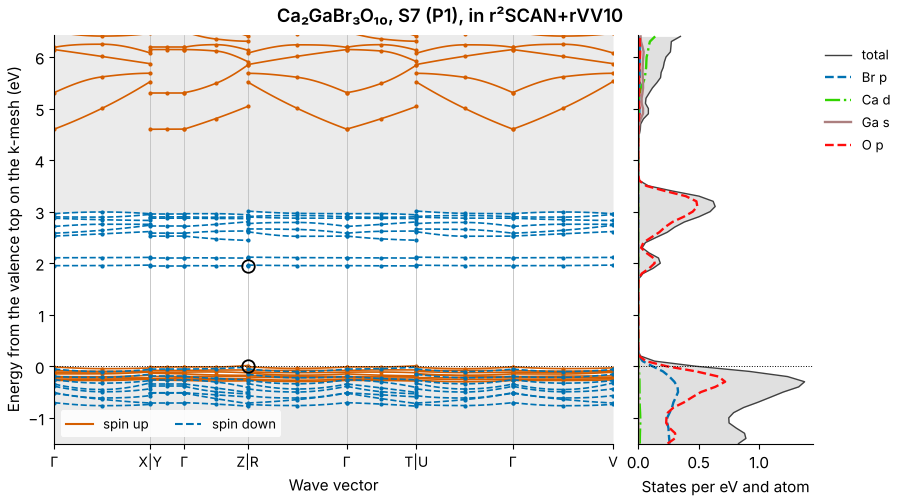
Bands and density of states of S7, in its cell of 32 atoms. The gap is 1.93 eV and between opposite spins. The valence top lies at Z with most weight on O p, and the conduction bottom at Z with most on O p. Dots are calculated levels and lines join them in order of energy; only 16 bands round the valence top were kept for each spin, and any others lie in the grey areas. Rings mark the band edges.

S8, an ordered state, has 32 atoms in the cell that was calculated.
Its relaxation, from the learned potential's structure, with the volume in Å³/atom, the pressure in GPa, the largest force in eV/Å and the energy in meV/atom above the last step's:
20.998 +0.10 0.257 +1.46
20.580 +0.36 0.274 +1.02
20.353 +0.22 0.170 +0.20
20.272 -0.01 0.037 0.00
Relaxed:
P1; a 5.506, b 8.392, c 15.199, α 96.9, β 97.1, γ 109.1
Ca 0.224 0.343 0.420
Ca 0.514 0.017 0.432
Ca 0.528 0.413 0.633
Ca 0.844 0.677 0.433
Ga 0.511 0.766 0.571
Ga 0.137 0.019 0.571
Br 0.585 0.763 0.728
Br 0.671 0.318 0.338
Br 0.305 0.653 0.331
Br 0.963 0.974 0.331
Br 0.265 0.124 0.727
Br 0.988 0.396 0.581
O 0.111 0.603 0.020
O 0.125 0.267 0.190
O 0.255 0.985 0.925
O 0.851 0.468 0.796
O 0.485 0.393 0.955
O 0.712 0.824 0.993
O 0.810 0.129 0.875
O 0.377 0.944 0.185
O 0.070 0.471 0.819
O 0.184 0.842 0.883
O 0.100 0.558 0.093
O 0.920 0.188 0.141
O 0.346 0.993 0.114
O 0.882 0.205 0.951
O 0.478 0.355 0.029
O 0.721 0.785 0.067
O 0.783 0.923 0.528
O 0.347 0.186 0.519
O 0.238 0.834 0.528
O 0.536 0.565 0.520
Ca has 2 or 3 O at 2.27–2.52 Å; Ga has 3 O at 1.83–1.88 Å; O–O contacts of 1.21 Å.
By those neighbours, the Ca polyhedra share corners and edges with one another and form sheets; the Ga polyhedra share corners with one another and form chains; no two Br share an anion. All the bonds between cations and anions together form isolated groups and sheets.

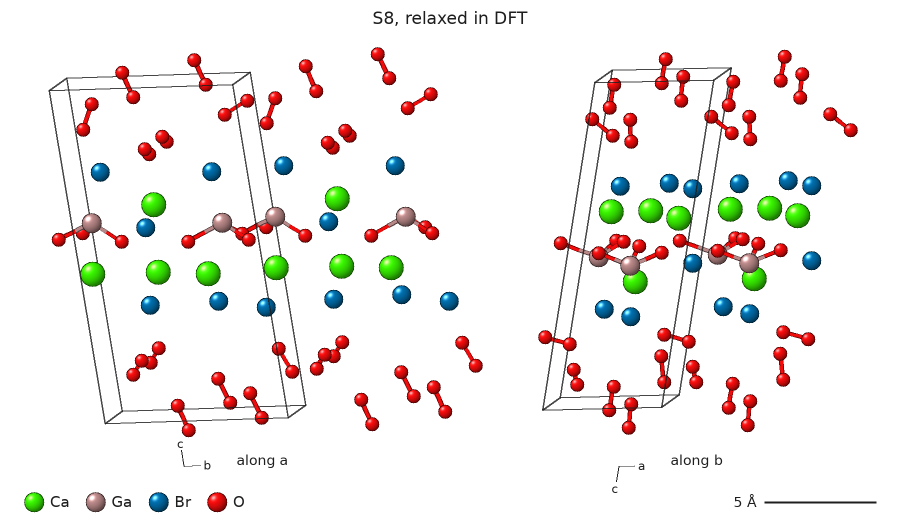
S8, relaxed in DFT, seen along a (left) and along b (right), with its conventional cell outlined. The bonds of Ca are left out.

Volume 20.27 Å³/atom. Energy +2.3 meV/atom above DFT's lowest, where the learned potential had +0.8 above its own lowest of these.
On the final k-mesh, 5×3×2, the largest force is 0.035 eV/Å.
The gap is 2.00 eV, and the smallest direct one 2.03 eV.
The valence top lies at T in the up spin, and is 51% O p and 46% Br p. Its inverse masses along x, y and z are 0.16, 0.22 and 0.06 per electron mass.
The conduction bottom lies at Z in the down spin, and is 96% O p. Its inverse masses along x, y and z are 0.10, 0.01 and 0.00 per electron mass.
The net moment's size is 16.00 μB for the 32 atoms, with O 0.00 to 0.91 in the atoms' spheres.
The relaxation and the bands in r²SCAN+rVV10 took 7915 s on 16 CPU cores (Intel(R) Xeon(R) Processor).
The bands nearest the valence top, in eV from it, for the up spin:
Γ: -0.31 -0.26 -0.25 -0.20 -0.18 -0.14 -0.06 -0.03 4.66 5.31 6.10 6.18 6.49 6.57 6.65 6.68
X: -0.28 -0.26 -0.23 -0.20 -0.18 -0.10 -0.07 -0.01 5.53 5.70 5.87 6.10 6.44 6.54 6.76 6.89
Y: -0.30 -0.27 -0.25 -0.20 -0.18 -0.13 -0.06 -0.03 4.65 5.31 6.11 6.18 6.49 6.57 6.64 6.68
Z: -0.32 -0.29 -0.27 -0.25 -0.21 -0.15 -0.10 0.01 5.07 5.84 5.95 6.13 6.29 6.46 6.59 6.68
R: -0.29 -0.28 -0.24 -0.21 -0.14 -0.10 -0.09 0.00 5.53 5.70 5.84 6.10 6.48 6.54 6.75 6.91
T: -0.33 -0.29 -0.25 -0.24 -0.21 -0.15 -0.10 0.01 5.07 5.84 5.95 6.14 6.29 6.46 6.58 6.68
U: -0.30 -0.27 -0.25 -0.23 -0.13 -0.11 -0.08 -0.01 5.54 5.70 5.84 6.10 6.48 6.54 6.75 6.91
V: -0.29 -0.28 -0.24 -0.21 -0.16 -0.10 -0.07 -0.01 5.53 5.70 5.87 6.10 6.43 6.54 6.76 6.90
0.5 of the way from Γ to X: -0.33 -0.29 -0.27 -0.23 -0.20 -0.12 -0.07 -0.04 5.04 5.62 6.02 6.25 6.40 6.57 6.62 6.72
0.5 of the way from Y to Γ: -0.30 -0.27 -0.25 -0.20 -0.18 -0.14 -0.06 -0.03 4.65 5.31 6.11 6.18 6.49 6.57 6.64 6.68
0.5 of the way from Γ to Z: -0.30 -0.28 -0.26 -0.24 -0.20 -0.14 -0.09 -0.02 4.85 5.49 6.12 6.23 6.35 6.54 6.60 6.66
0.5 of the way from R to Γ: -0.32 -0.30 -0.28 -0.23 -0.20 -0.13 -0.08 -0.03 5.05 5.61 6.01 6.25 6.44 6.56 6.62 6.73
0.5 of the way from Γ to T: -0.30 -0.27 -0.26 -0.24 -0.20 -0.13 -0.09 -0.01 4.85 5.49 6.12 6.23 6.35 6.54 6.59 6.66
0.5 of the way from U to Γ: -0.31 -0.28 -0.27 -0.23 -0.20 -0.13 -0.08 -0.04 5.05 5.61 6.01 6.25 6.44 6.56 6.62 6.73
0.5 of the way from Γ to V: -0.33 -0.29 -0.28 -0.24 -0.20 -0.12 -0.08 -0.04 5.04 5.62 6.02 6.25 6.40 6.57 6.63 6.72
The bands nearest the valence top, in eV from it, for the down spin:
Γ: -0.70 -0.53 -0.51 -0.37 -0.34 -0.26 -0.19 -0.06 2.02 2.19 2.63 2.74 2.78 2.87 2.95 2.97
X: -0.72 -0.70 -0.56 -0.44 -0.32 -0.28 -0.15 -0.05 2.07 2.18 2.63 2.70 2.78 2.84 2.92 2.93
Y: -0.70 -0.53 -0.51 -0.37 -0.34 -0.26 -0.18 -0.06 2.02 2.19 2.63 2.74 2.78 2.87 2.95 2.97
Z: -0.77 -0.71 -0.61 -0.54 -0.51 -0.41 -0.26 -0.01 2.02 2.21 2.62 2.70 2.80 2.85 2.93 3.00
R: -0.73 -0.70 -0.56 -0.44 -0.33 -0.27 -0.14 -0.05 2.07 2.18 2.61 2.67 2.79 2.87 2.91 2.94
T: -0.78 -0.71 -0.61 -0.53 -0.51 -0.41 -0.26 -0.01 2.02 2.21 2.62 2.70 2.80 2.84 2.93 3.00
U: -0.73 -0.70 -0.56 -0.44 -0.33 -0.27 -0.14 -0.05 2.07 2.18 2.61 2.67 2.79 2.87 2.91 2.94
V: -0.72 -0.70 -0.56 -0.44 -0.32 -0.28 -0.15 -0.05 2.07 2.18 2.63 2.70 2.78 2.84 2.92 2.93
0.5 of the way from Γ to X: -0.76 -0.64 -0.61 -0.50 -0.45 -0.33 -0.21 -0.10 2.04 2.19 2.63 2.73 2.77 2.84 2.92 2.97
0.5 of the way from Y to Γ: -0.70 -0.53 -0.51 -0.37 -0.34 -0.26 -0.18 -0.06 2.02 2.19 2.63 2.74 2.78 2.87 2.95 2.97
0.5 of the way from Γ to Z: -0.73 -0.63 -0.55 -0.49 -0.42 -0.31 -0.23 -0.04 2.02 2.21 2.63 2.72 2.77 2.88 2.94 2.99
0.5 of the way from R to Γ: -0.77 -0.64 -0.60 -0.50 -0.44 -0.33 -0.21 -0.10 2.04 2.20 2.61 2.71 2.79 2.87 2.91 2.97
0.5 of the way from Γ to T: -0.73 -0.63 -0.55 -0.49 -0.42 -0.31 -0.23 -0.04 2.02 2.21 2.63 2.72 2.77 2.88 2.94 2.99
0.5 of the way from U to Γ: -0.77 -0.64 -0.60 -0.50 -0.44 -0.33 -0.21 -0.10 2.04 2.20 2.61 2.71 2.79 2.87 2.91 2.97
0.5 of the way from Γ to V: -0.76 -0.64 -0.61 -0.50 -0.45 -0.33 -0.21 -0.10 2.04 2.19 2.63 2.73 2.77 2.84 2.92 2.97
The density of states per eV and atom, smeared by 0.1 eV, against the energy in eV from the valence top. An orbital's share counts only what lies in the atoms' spheres. Energies with no states are left out. Columns: total, O p, Ca d, Br p, up, down.
-8.0: 0.25 0.20 0.00 0.00 0.25 0.00
-7.8: 0.14 0.11 0.00 0.00 0.14 0.00
-7.6: 0.50 0.39 0.00 0.00 0.50 0.00
-7.4: 0.48 0.38 0.00 0.00 0.48 0.00
-7.2: 0.61 0.49 0.00 0.00 0.60 0.01
-7.0: 1.08 0.89 0.00 0.00 0.97 0.11
-6.8: 0.63 0.52 0.00 0.00 0.59 0.04
-6.6: 0.05 0.04 0.00 0.00 0.04 0.01
-6.4: 0.20 0.14 0.00 0.00 0.02 0.18
-6.2: 0.35 0.24 0.00 0.00 0.04 0.31
-6.0: 0.54 0.40 0.00 0.00 0.03 0.51
-5.8: 0.21 0.16 0.00 0.00 0.00 0.20
-5.6: 0.25 0.17 0.00 0.00 0.04 0.22
-5.4: 0.21 0.14 0.00 0.00 0.03 0.18
-5.2: 0.25 0.18 0.00 0.00 0.00 0.25
-5.0: 0.38 0.26 0.00 0.00 0.02 0.35
-4.8: 0.54 0.38 0.00 0.01 0.04 0.50
-4.6: 0.57 0.42 0.00 0.01 0.03 0.54
-4.4: 0.58 0.40 0.00 0.02 0.06 0.52
-4.2: 0.14 0.10 0.00 0.00 0.01 0.13
-3.6: 0.09 0.04 0.00 0.01 0.05 0.04
-3.4: 0.37 0.15 0.00 0.04 0.19 0.19
-3.2: 0.17 0.07 0.00 0.02 0.08 0.09
-3.0: 0.17 0.07 0.00 0.02 0.09 0.08
-2.8: 0.28 0.11 0.00 0.04 0.14 0.14
-2.6: 0.24 0.08 0.00 0.05 0.12 0.12
-2.4: 0.32 0.07 0.00 0.09 0.16 0.15
-2.2: 0.39 0.09 0.01 0.11 0.20 0.19
-2.0: 0.58 0.11 0.01 0.20 0.30 0.29
-1.8: 0.49 0.10 0.01 0.17 0.25 0.24
-1.6: 0.66 0.16 0.01 0.22 0.36 0.30
-1.4: 0.83 0.25 0.01 0.26 0.45 0.38
-1.2: 0.83 0.28 0.02 0.25 0.47 0.36
-1.0: 0.76 0.25 0.02 0.24 0.40 0.36
-0.8: 0.83 0.26 0.01 0.27 0.48 0.35
-0.6: 1.17 0.50 0.01 0.32 0.82 0.34
-0.4: 1.49 0.77 0.01 0.32 1.13 0.35
-0.2: 1.14 0.58 0.01 0.26 0.86 0.28
0.0: 0.44 0.20 0.00 0.13 0.32 0.13
0.2: 0.02 0.01 0.00 0.01 0.01 0.00
1.8: 0.01 0.01 0.00 0.00 0.00 0.01
2.0: 0.13 0.10 0.00 0.00 0.00 0.13
2.2: 0.16 0.12 0.00 0.00 0.00 0.16
2.4: 0.03 0.02 0.00 0.00 0.00 0.03
2.6: 0.22 0.16 0.00 0.00 0.00 0.22
2.8: 0.46 0.34 0.00 0.00 0.00 0.46
3.0: 0.72 0.55 0.00 0.00 0.00 0.72
3.2: 0.58 0.45 0.00 0.00 0.00 0.58
3.4: 0.19 0.15 0.00 0.00 0.00 0.19
3.6: 0.01 0.01 0.00 0.00 0.00 0.01
4.6: 0.01 0.00 0.00 0.00 0.01 0.01
4.8: 0.03 0.00 0.00 0.00 0.02 0.01
5.0: 0.09 0.01 0.00 0.01 0.04 0.05
5.2: 0.07 0.01 0.01 0.01 0.03 0.03
5.4: 0.12 0.01 0.02 0.01 0.06 0.06
5.6: 0.19 0.01 0.06 0.01 0.10 0.09
5.8: 0.20 0.01 0.07 0.01 0.10 0.10
6.0: 0.22 0.01 0.07 0.01 0.12 0.11
6.2: 0.28 0.01 0.09 0.01 0.14 0.14
6.4: 0.35 0.01 0.14 0.01 0.19 0.16
6.6: 0.59 0.02 0.25 0.02 0.30 0.29
6.8: 0.44 0.01 0.20 0.01 0.22 0.22
7.0: 0.51 0.01 0.23 0.01 0.25 0.26
7.2: 0.48 0.01 0.23 0.01 0.25 0.23
7.4: 0.75 0.02 0.38 0.02 0.39 0.36
7.6: 0.71 0.02 0.37 0.02 0.34 0.37
7.8: 0.59 0.02 0.30 0.02 0.30 0.29
8.0: 0.61 0.02 0.29 0.02 0.30 0.30
8.2: 0.55 0.02 0.26 0.02 0.30 0.25
8.4: 0.65 0.03 0.30 0.02 0.34 0.30
8.6: 0.57 0.03 0.21 0.02 0.30 0.27

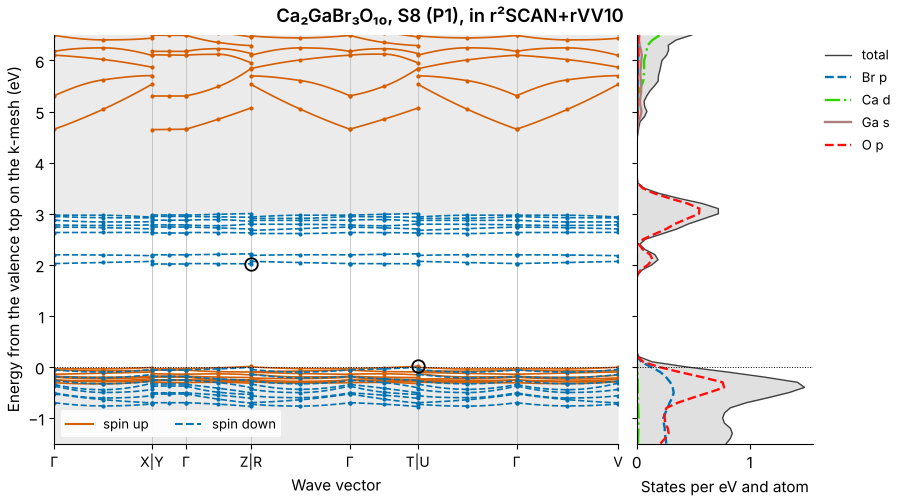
Bands and density of states of S8, in its cell of 32 atoms. The gap is 2.00 eV and indirect. The valence top lies at T with most weight on O p, and the conduction bottom at Z with most on O p. Dots are calculated levels and lines join them in order of energy; only 16 bands round the valence top were kept for each spin, and any others lie in the grey areas. Rings mark the band edges.
